# The electronic structure of Na3Hg2HN6O19, state by state

The nominal charges in Na3Hg2HN6O19 are Na +1, Hg +2, H +1, N +5 and O -2. A search with a learned interatomic potential found its low states, of which a few were chosen to stand for the rest. The states were relaxed in DFT (VASP 6.6.1, r²SCAN+rVV10, PAW, a cutoff of 600 eV, no spin-orbit coupling and no U), keeping their symmetry. They were picked by the potential's energies, as the lowest states of the close polymorphs and of some unlike ones, with samples of the orderings, so some low states are left out. The relaxations used a coarser k-mesh than the final energies and bands. A structure is given by its space group, its conventional cell in Å and degrees, and one atom of each site, with its Wyckoff position and fractional coordinates. Wave vectors and meshes refer to the primitive cell that was calculated, which isn't always the one printed. An atom's neighbours are those within 1.2 times the distance of its nearest, with each distance scaled by the two atoms' covalent radii, and any within the sum of those radii.

F1-1, one ordering of polymorph F1, has 62 atoms in the cell that was calculated.
Its relaxation, from the learned potential's structure, with the volume in Å³/atom, the pressure in GPa, the largest force in eV/Å and the energy in meV/atom above the last step's:
12.259 +0.64 0.315 +1.50
12.015 +1.05 0.321 +1.38
12.056 -0.15 0.430 +0.41
12.117 -0.56 0.242 +0.77
12.113 -0.13 0.152 +0.21
12.064 -0.05 0.222 +0.35
12.057 -0.03 0.040 +0.05
12.060 -0.14 0.075 +0.03
12.070 -0.11 0.041 +0.01
12.058 -0.08 0.044 +0.02
12.058 -0.09 0.027 0.00
Relaxed:
P21; a 7.922, b 8.053, c 11.723, α 90.0, β 91.4, γ 90.0
Na 2a 0.704 0.946 0.151
Na 2a 0.425 0.147 0.409
Na 2a 0.641 0.928 0.850
Hg 2a 0.031 0.749 0.393
Hg 2a 0.167 0.008 0.827
H 2a 0.996 0.275 0.831
N 2a 0.395 0.127 0.026
N 2a 0.111 0.340 0.366
N 2a 0.413 0.980 0.627
N 2a 0.650 0.283 0.745
N 2a 0.146 0.718 0.981
N 2a 0.797 0.085 0.398
O 2a 0.583 0.500 0.035
O 2a 0.159 0.741 0.873
O 2a 0.278 0.644 0.271
O 2a 0.834 0.074 0.984
O 2a 0.947 0.050 0.379
O 2a 0.502 0.431 0.454
O 2a 0.534 0.290 0.814
O 2a 0.239 0.680 0.519
O 2a 0.182 0.304 0.277
O 2a 0.273 0.223 0.003
O 2a 0.022 0.926 0.634
O 2a 0.406 0.890 0.717
O 2a 0.337 0.115 0.623
O 2a 0.828 0.790 0.540
O 2a 0.493 0.158 0.107
O 2a 0.114 0.837 0.044
O 2a 0.679 0.032 0.338
O 2a 0.702 0.408 0.693
O 2a 0.088 0.249 0.779
Na has 7 or 9 O at 2.30–2.80 Å; Hg has 4 or 5 O at 2.12–2.59 Å (uncounted ones from 2.60); H has 1 O at 0.98 Å; N has 3 O at 1.23–1.29 Å.
By those neighbours, the Na polyhedra share corners and edges with one another and form sheets; the Hg polyhedra share corners with one another and form isolated groups; no two H share an anion; no two N share an anion. All the bonds between cations and anions together form a three-dimensional network.

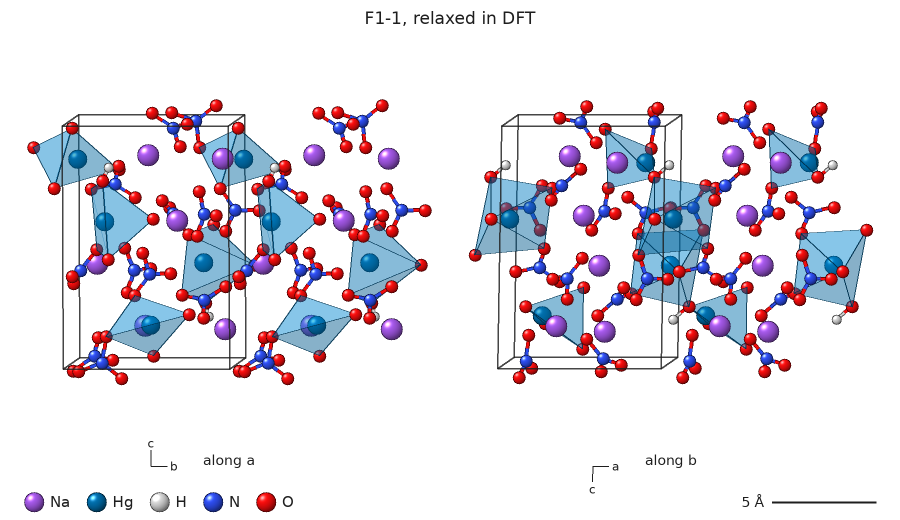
F1-1, relaxed in DFT, seen along a (left) and along b (right), with its conventional cell outlined. Polyhedra are drawn round Hg, and the bonds of Na are left out.

Volume 12.06 Å³/atom. Energy 0.0 meV/atom above DFT's lowest, where the learned potential had 0.0 above its own lowest of these.
On the final k-mesh, 3×3×2, the largest force is 0.027 eV/Å.
The gap is 2.99 eV, and the smallest direct one 3.01 eV.
The valence top lies at k = (0.333, 0.000, 0.000) in the calculated cell's axes, and is 96% O p and 4% Hg d. Its inverse masses along x, y and z are 0.06, 0.04 and 0.04 per electron mass.
The conduction bottom lies at k = (0.000, 0.000, 0.000) in the calculated cell's axes, and is 41% Hg s, 34% O p, 12% O s, 5% N p and 4% Hg d. Its inverse masses along x, y and z are 0.15, 0.13 and 0.74 per electron mass.
The relaxation and the bands in r²SCAN+rVV10 took 52.9 CPU core-hours.
In our DFT code, on that code's own k-mesh, r²SCAN without rVV10 gives a gap of 3.03 eV and the hybrid with 37.7% exact exchange 6.87 eV. That share is 1/ε∞, with ε∞ = 2.65 from r²SCAN's linear response for this state. Adding the shift gives 6.83 eV.
The bands nearest the valence top, in eV from it:
Γ: -0.42 -0.42 -0.30 -0.30 -0.08 -0.08 -0.03 -0.02 2.99 3.10 3.50 3.62 3.75 3.76 3.90 3.98
Z: -0.41 -0.41 -0.33 -0.33 -0.09 -0.09 -0.02 -0.02 3.04 3.04 3.60 3.60 3.85 3.85 3.94 3.94
D: -0.41 -0.41 -0.34 -0.34 -0.09 -0.09 -0.02 -0.02 3.08 3.08 3.56 3.56 3.85 3.85 3.94 3.94
B: -0.42 -0.38 -0.34 -0.30 -0.08 -0.07 -0.04 -0.01 3.08 3.12 3.48 3.58 3.68 3.76 3.88 3.97
A: -0.44 -0.40 -0.33 -0.30 -0.09 -0.09 -0.02 0.00 3.08 3.14 3.48 3.60 3.62 3.71 3.89 3.96
E: -0.42 -0.42 -0.36 -0.36 -0.08 -0.08 -0.01 -0.01 3.08 3.08 3.55 3.55 3.82 3.82 3.91 3.91
C_2: -0.41 -0.41 -0.33 -0.33 -0.08 -0.08 -0.02 -0.02 3.05 3.05 3.58 3.58 3.84 3.84 3.94 3.94
Y_2: -0.44 -0.44 -0.34 -0.26 -0.08 -0.08 -0.04 0.01 3.03 3.08 3.53 3.55 3.69 3.78 3.90 3.98
0.2 of the way from Γ to Z: -0.42 -0.42 -0.30 -0.30 -0.08 -0.08 -0.03 -0.02 2.99 3.09 3.51 3.62 3.75 3.77 3.90 3.98
0.4 of the way from Γ to Z: -0.42 -0.41 -0.31 -0.31 -0.08 -0.08 -0.03 -0.02 3.00 3.08 3.53 3.63 3.78 3.79 3.90 3.98
0.6 of the way from Γ to Z: -0.42 -0.41 -0.32 -0.31 -0.09 -0.08 -0.03 -0.02 3.01 3.07 3.56 3.62 3.80 3.83 3.89 3.97
0.8 of the way from Γ to Z: -0.42 -0.41 -0.32 -0.32 -0.09 -0.08 -0.02 -0.02 3.02 3.05 3.58 3.62 3.83 3.86 3.90 3.96
0.2 of the way from Z to D: -0.41 -0.41 -0.33 -0.33 -0.09 -0.09 -0.02 -0.02 3.04 3.04 3.60 3.60 3.85 3.85 3.94 3.94
0.4 of the way from Z to D: -0.41 -0.41 -0.33 -0.33 -0.09 -0.09 -0.02 -0.02 3.05 3.05 3.59 3.59 3.85 3.85 3.94 3.94
0.6 of the way from Z to D: -0.41 -0.41 -0.34 -0.34 -0.09 -0.09 -0.02 -0.02 3.06 3.06 3.58 3.58 3.85 3.85 3.94 3.94
0.8 of the way from Z to D: -0.41 -0.41 -0.34 -0.34 -0.09 -0.09 -0.02 -0.02 3.07 3.07 3.57 3.57 3.85 3.85 3.94 3.94
0.2 of the way from D to B: -0.42 -0.40 -0.34 -0.33 -0.09 -0.09 -0.02 -0.02 3.07 3.08 3.53 3.60 3.80 3.88 3.90 3.98
0.4 of the way from D to B: -0.42 -0.39 -0.34 -0.32 -0.09 -0.08 -0.03 -0.01 3.07 3.10 3.51 3.63 3.73 3.85 3.89 3.98
0.6 of the way from D to B: -0.42 -0.38 -0.34 -0.30 -0.09 -0.08 -0.04 -0.01 3.08 3.11 3.49 3.65 3.66 3.80 3.89 3.98
0.8 of the way from D to B: -0.42 -0.38 -0.34 -0.30 -0.09 -0.08 -0.04 -0.01 3.08 3.12 3.48 3.60 3.67 3.77 3.88 3.97
0.2 of the way from B to Γ: -0.42 -0.39 -0.34 -0.29 -0.08 -0.07 -0.04 -0.01 3.08 3.12 3.49 3.59 3.68 3.76 3.88 3.97
0.4 of the way from B to Γ: -0.42 -0.39 -0.33 -0.29 -0.08 -0.07 -0.04 -0.01 3.05 3.11 3.49 3.60 3.70 3.76 3.89 3.97
0.6 of the way from B to Γ: -0.42 -0.41 -0.32 -0.29 -0.08 -0.08 -0.04 -0.02 3.02 3.10 3.50 3.61 3.73 3.75 3.90 3.97
0.8 of the way from B to Γ: -0.42 -0.41 -0.31 -0.29 -0.08 -0.08 -0.03 -0.02 3.00 3.10 3.50 3.62 3.74 3.76 3.90 3.98
0.2 of the way from Γ to A: -0.42 -0.41 -0.32 -0.29 -0.09 -0.07 -0.03 -0.02 3.00 3.10 3.50 3.62 3.74 3.75 3.90 3.98
0.4 of the way from Γ to A: -0.42 -0.40 -0.34 -0.29 -0.09 -0.06 -0.03 -0.02 3.02 3.11 3.49 3.61 3.71 3.73 3.91 3.98
0.6 of the way from Γ to A: -0.42 -0.40 -0.34 -0.29 -0.09 -0.07 -0.03 -0.01 3.05 3.12 3.48 3.61 3.68 3.72 3.91 3.97
0.8 of the way from Γ to A: -0.43 -0.40 -0.33 -0.30 -0.09 -0.08 -0.02 0.00 3.07 3.13 3.48 3.60 3.64 3.71 3.90 3.96
0.2 of the way from A to E: -0.44 -0.40 -0.33 -0.31 -0.09 -0.09 -0.02 0.00 3.08 3.13 3.49 3.61 3.62 3.72 3.90 3.96
0.4 of the way from A to E: -0.44 -0.40 -0.34 -0.32 -0.09 -0.08 -0.02 0.00 3.07 3.12 3.50 3.60 3.66 3.76 3.91 3.95
0.6 of the way from A to E: -0.43 -0.40 -0.34 -0.34 -0.08 -0.08 -0.01 -0.01 3.07 3.11 3.51 3.59 3.71 3.81 3.90 3.94
0.8 of the way from A to E: -0.43 -0.41 -0.36 -0.35 -0.08 -0.08 -0.01 -0.01 3.07 3.09 3.53 3.57 3.77 3.87 3.87 3.94
0.2 of the way from E to Z: -0.42 -0.42 -0.36 -0.36 -0.08 -0.08 -0.01 -0.01 3.08 3.08 3.55 3.55 3.83 3.83 3.92 3.92
0.4 of the way from E to Z: -0.41 -0.41 -0.34 -0.34 -0.08 -0.08 -0.01 -0.01 3.07 3.07 3.56 3.56 3.84 3.84 3.93 3.93
0.6 of the way from E to Z: -0.41 -0.41 -0.33 -0.33 -0.09 -0.09 -0.02 -0.02 3.05 3.05 3.58 3.58 3.85 3.85 3.94 3.94
0.8 of the way from E to Z: -0.41 -0.41 -0.33 -0.33 -0.09 -0.09 -0.02 -0.02 3.04 3.04 3.60 3.60 3.85 3.85 3.94 3.94
0.2 of the way from Z to C_2: -0.41 -0.41 -0.33 -0.33 -0.09 -0.09 -0.02 -0.02 3.04 3.04 3.60 3.60 3.85 3.85 3.94 3.94
0.4 of the way from Z to C_2: -0.41 -0.41 -0.33 -0.33 -0.08 -0.08 -0.02 -0.02 3.04 3.04 3.60 3.60 3.84 3.84 3.94 3.94
0.6 of the way from Z to C_2: -0.41 -0.41 -0.33 -0.33 -0.08 -0.08 -0.02 -0.02 3.05 3.05 3.58 3.58 3.84 3.84 3.94 3.94
0.8 of the way from Z to C_2: -0.41 -0.41 -0.33 -0.33 -0.08 -0.08 -0.02 -0.02 3.05 3.05 3.58 3.58 3.84 3.84 3.94 3.94
0.2 of the way from C_2 to Y_2: -0.42 -0.41 -0.34 -0.32 -0.08 -0.08 -0.02 -0.01 3.04 3.06 3.57 3.58 3.81 3.85 3.92 3.96
0.4 of the way from C_2 to Y_2: -0.43 -0.42 -0.34 -0.29 -0.08 -0.08 -0.03 -0.01 3.04 3.07 3.55 3.57 3.77 3.83 3.91 3.97
0.6 of the way from C_2 to Y_2: -0.43 -0.43 -0.34 -0.27 -0.08 -0.08 -0.03 0.00 3.03 3.08 3.54 3.56 3.74 3.80 3.91 3.98
0.8 of the way from C_2 to Y_2: -0.44 -0.43 -0.34 -0.26 -0.08 -0.08 -0.04 0.01 3.03 3.08 3.53 3.55 3.71 3.78 3.90 3.98
0.2 of the way from Y_2 to Γ: -0.44 -0.43 -0.34 -0.26 -0.09 -0.07 -0.04 0.00 3.02 3.09 3.52 3.56 3.70 3.78 3.90 3.98
0.4 of the way from Y_2 to Γ: -0.44 -0.42 -0.33 -0.27 -0.09 -0.07 -0.04 0.00 3.01 3.09 3.51 3.58 3.71 3.78 3.91 3.97
0.6 of the way from Y_2 to Γ: -0.43 -0.41 -0.32 -0.28 -0.09 -0.06 -0.04 -0.01 3.00 3.09 3.50 3.60 3.72 3.77 3.91 3.97
0.8 of the way from Y_2 to Γ: -0.43 -0.41 -0.31 -0.29 -0.09 -0.07 -0.04 -0.02 2.99 3.10 3.50 3.62 3.74 3.77 3.91 3.97
The density of states per eV and atom, smeared by 0.1 eV, against the energy in eV from the valence top. An orbital's share counts only what lies in the atoms' spheres. Energies with no states are left out. Columns: total, N p, O s, O p, Hg s, Hg d.
-8.0: 0.87 0.25 0.07 0.36 0.00 0.01
-7.8: 0.88 0.24 0.09 0.38 0.00 0.01
-7.6: 0.68 0.19 0.08 0.30 0.00 0.01
-7.4: 0.89 0.24 0.11 0.40 0.00 0.02
-7.2: 0.53 0.13 0.08 0.25 0.00 0.01
-7.0: 0.23 0.05 0.04 0.11 0.00 0.00
-6.8: 0.01 0.00 0.00 0.01 0.00 0.00
-6.6: 0.09 0.00 0.01 0.04 0.00 0.02
-6.4: 0.21 0.01 0.01 0.09 0.00 0.05
-6.2: 0.02 0.00 0.00 0.01 0.00 0.01
-6.0: 0.18 0.00 0.00 0.05 0.00 0.09
-5.8: 0.14 0.00 0.00 0.04 0.00 0.07
-5.6: 0.01 0.00 0.00 0.00 0.00 0.01
-5.4: 0.21 0.00 0.00 0.03 0.00 0.14
-5.2: 0.24 0.00 0.00 0.03 0.00 0.17
-5.0: 0.81 0.01 0.01 0.08 0.00 0.61
-4.8: 1.04 0.01 0.01 0.07 0.00 0.82
-4.6: 0.27 0.00 0.00 0.02 0.00 0.21
-4.4: 0.12 0.00 0.00 0.03 0.00 0.05
-4.2: 0.21 0.00 0.01 0.06 0.00 0.09
-4.0: 0.13 0.00 0.00 0.06 0.01 0.02
-3.8: 0.22 0.00 0.00 0.10 0.02 0.02
-3.6: 0.20 0.00 0.00 0.10 0.02 0.02
-3.4: 0.09 0.00 0.00 0.05 0.01 0.01
-3.2: 0.09 0.00 0.00 0.06 0.00 0.01
-3.0: 0.35 0.00 0.00 0.23 0.00 0.02
-2.8: 0.47 0.00 0.00 0.31 0.00 0.02
-2.6: 0.58 0.01 0.00 0.40 0.00 0.02
-2.4: 0.65 0.00 0.00 0.46 0.00 0.02
-2.2: 0.88 0.01 0.00 0.63 0.00 0.03
-2.0: 1.02 0.01 0.00 0.73 0.00 0.03
-1.8: 1.04 0.00 0.00 0.76 0.00 0.03
-1.6: 1.00 0.00 0.00 0.74 0.00 0.03
-1.4: 0.92 0.00 0.00 0.67 0.00 0.04
-1.2: 0.53 0.00 0.00 0.39 0.00 0.03
-1.0: 0.24 0.00 0.00 0.17 0.00 0.02
-0.8: 0.23 0.00 0.00 0.17 0.00 0.01
-0.6: 0.32 0.00 0.00 0.24 0.00 0.02
-0.4: 0.57 0.00 0.00 0.43 0.00 0.03
-0.2: 0.33 0.00 0.00 0.26 0.00 0.01
0.0: 0.44 0.00 0.00 0.35 0.00 0.01
0.2: 0.03 0.00 0.00 0.02 0.00 0.00
2.8: 0.01 0.00 0.00 0.00 0.00 0.00
3.0: 0.20 0.02 0.01 0.06 0.05 0.00
3.2: 0.12 0.01 0.01 0.03 0.03 0.00
3.4: 0.08 0.02 0.00 0.03 0.01 0.00
3.6: 0.29 0.08 0.00 0.11 0.02 0.00
3.8: 0.37 0.11 0.00 0.14 0.02 0.00
4.0: 0.48 0.15 0.00 0.19 0.02 0.00
4.2: 0.31 0.10 0.00 0.12 0.01 0.00
4.4: 0.38 0.11 0.00 0.16 0.02 0.00
4.6: 0.28 0.06 0.00 0.11 0.04 0.00
4.8: 0.06 0.01 0.00 0.02 0.01 0.00
7.0: 0.01 0.00 0.00 0.00 0.00 0.00
7.2: 0.07 0.00 0.01 0.01 0.00 0.00
7.4: 0.12 0.00 0.01 0.01 0.00 0.00
7.6: 0.15 0.00 0.01 0.02 0.00 0.00
7.8: 0.14 0.00 0.01 0.02 0.00 0.00
8.0: 0.16 0.00 0.01 0.02 0.00 0.00
8.2: 0.26 0.01 0.02 0.03 0.00 0.00
8.4: 0.21 0.00 0.02 0.03 0.00 0.00
8.6: 0.19 0.00 0.01 0.03 0.00 0.00
8.8: 0.17 0.00 0.01 0.03 0.00 0.00
9.0: 0.21 0.00 0.02 0.04 0.00 0.00
9.2: 0.22 0.00 0.02 0.04 0.00 0.00
9.4: 0.22 0.00 0.01 0.04 0.00 0.00
9.6: 0.25 0.00 0.02 0.05 0.00 0.00
9.8: 0.34 0.01 0.02 0.08 0.00 0.00
10.0: 0.35 0.01 0.02 0.08 0.00 0.00
10.2: 0.34 0.01 0.01 0.08 0.00 0.00
10.4: 0.39 0.01 0.01 0.08 0.00 0.00
10.6: 0.42 0.01 0.01 0.08 0.00 0.00
10.8: 0.37 0.01 0.01 0.07 0.00 0.00
11.0: 0.35 0.01 0.01 0.06 0.00 0.00
11.2: 0.33 0.01 0.01 0.06 0.00 0.00
11.4: 0.27 0.01 0.01 0.04 0.00 0.00
11.6: 0.28 0.01 0.01 0.04 0.00 0.00
11.8: 0.29 0.02 0.01 0.04 0.00 0.00
12.0: 0.34 0.02 0.01 0.05 0.00 0.00
12.2: 0.33 0.02 0.01 0.05 0.00 0.00
12.4: 0.31 0.02 0.01 0.04 0.00 0.00
12.6: 0.39 0.03 0.01 0.05 0.00 0.00
12.8: 0.39 0.04 0.01 0.05 0.00 0.00
13.0: 0.35 0.03 0.01 0.05 0.00 0.00
13.2: 0.30 0.03 0.01 0.04 0.00 0.00
13.4: 0.35 0.05 0.01 0.05 0.00 0.00
13.6: 0.37 0.05 0.01 0.05 0.00 0.00
13.8: 0.42 0.06 0.01 0.06 0.00 0.00
14.0: 0.40 0.06 0.01 0.06 0.00 0.00

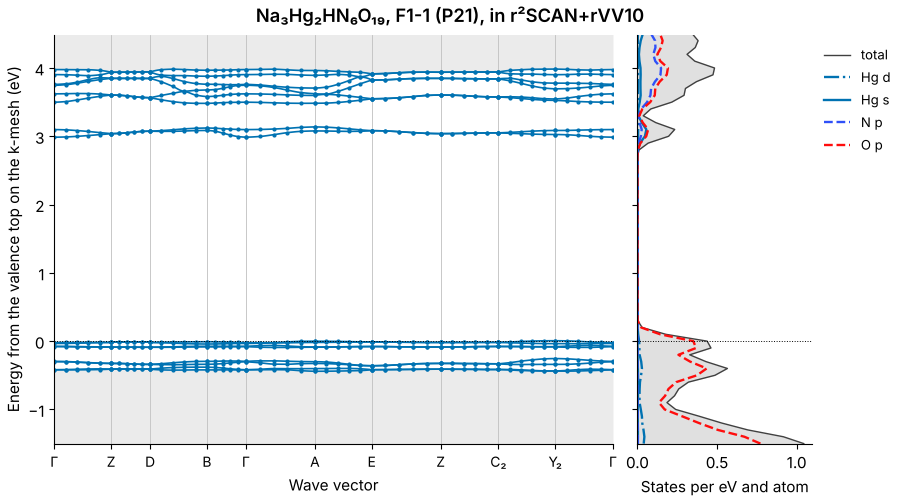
Bands and density of states of F1-1, in its cell of 62 atoms. The gap on the k-mesh is 2.99 eV and indirect. On that mesh the valence top lies at k = (0.33, 0.00, 0.00) in the calculated cell's axes with most weight on O p, and the conduction bottom at Γ with most on Hg s. Dots are calculated levels and lines join them in order of energy; only 16 bands round the valence top were kept, and any others lie in the grey areas.

F1-14, an ordering of polymorph F1, has 62 atoms in the cell that was calculated.
Relaxed:
P1; a 7.907, b 7.983, c 11.936, α 91.5, β 91.2, γ 91.3
Na 0.071 0.817 0.344
Na 0.845 0.076 0.110
Na 0.064 0.860 0.653
Na 0.331 0.943 0.928
Na 0.559 0.138 0.342
Na 0.254 0.498 0.106
Hg 0.572 0.192 0.663
Hg 0.003 0.327 0.676
Hg 0.750 0.520 0.899
Hg 0.492 0.640 0.330
H 0.721 0.493 0.660
H 0.212 0.508 0.336
N 0.880 0.109 0.472
N 0.665 0.383 0.130
N 0.004 0.092 0.873
N 0.151 0.602 0.848
N 0.720 0.836 0.751
N 0.387 0.908 0.537
N 0.289 0.350 0.523
N 0.786 0.648 0.479
N 0.222 0.168 0.250
N 0.916 0.708 0.098
N 0.510 0.903 0.131
N 0.418 0.296 0.899
O 0.514 0.932 0.480
O 0.274 0.337 0.630
O 0.347 0.257 0.224
O 0.934 0.672 0.511
O 0.962 0.563 0.109
O 0.558 0.001 0.058
O 0.746 0.944 0.678
O 0.323 0.276 0.978
O 0.703 0.312 0.218
O 0.784 0.229 0.492
O 0.062 0.466 0.858
O 0.108 0.082 0.792
O 0.868 0.164 0.858
O 0.198 0.680 0.934
O 0.851 0.013 0.391
O 0.578 0.511 0.129
O 0.755 0.661 0.373
O 0.166 0.384 0.465
O 0.964 0.825 0.162
O 0.246 0.052 0.319
O 0.458 0.440 0.867
O 0.596 0.897 0.222
O 0.361 0.002 0.623
O 0.845 0.744 0.774
O 0.474 0.168 0.849
O 0.584 0.817 0.797
O 0.433 0.325 0.486
O 0.280 0.796 0.514
O 0.668 0.613 0.542
O 0.079 0.195 0.211
O 0.380 0.814 0.116
O 0.815 0.744 0.017
O 0.746 0.403 0.712
O 0.246 0.602 0.291
O 0.187 0.649 0.753
O 0.006 0.087 0.537
O 0.042 0.029 0.964
O 0.718 0.321 0.038
Na has 6 to 8 O at 2.31–2.75 Å (uncounted ones from 2.80); Hg has 2 to 6 O at 2.01–2.63 Å (uncounted ones from 2.58); H has 1 O at 0.97–0.98 Å; N has 3 O at 1.23–1.29 Å.
By those neighbours, the Na polyhedra share corners and edges with one another and form a three-dimensional network; the Hg polyhedra share corners and edges with one another and form isolated groups; no two H share an anion; no two N share an anion. All the bonds between cations and anions together form a three-dimensional network.
Volume 12.14 Å³/atom. Energy +6.3 meV/atom above DFT's lowest, where the learned potential had +5.7 above its own lowest of these.
On the final k-mesh, 3×3×2, the largest force is 0.035 eV/Å.
The gap is 2.22 eV, and direct to within 0.005 eV.
The valence top lies at k = (0.000, 0.000, 0.500) in the calculated cell's axes, and is 99% O p. Its inverse masses along x, y and z are 0.02, 0.01 and 0.01 per electron mass.
The conduction bottom lies at k = (0.000, 0.000, 0.000) in the calculated cell's axes, and is 45% Hg s, 32% O p, 12% O s and 4% N p. Its inverse masses along x, y and z are 0.74, 0.39 and 0.34 per electron mass.
The relaxation and the bands in r²SCAN+rVV10 took 6180 s on 60 CPU cores (Intel(R) Xeon(R) Processor).
In our DFT code, on that code's own k-mesh, r²SCAN without rVV10 gives a gap of 2.27 eV and the hybrid with 37.7% exact exchange 6.09 eV. That share is 1/ε∞, with ε∞ = 2.65 from r²SCAN's linear response for F1-1, since this one's own ε∞ wasn't calculated. Adding the shift gives 6.04 eV.

F1-3, an ordering of polymorph F1, has 62 atoms in the cell that was calculated.
Its relaxation, from the learned potential's structure, with the volume in Å³/atom, the pressure in GPa, the largest force in eV/Å and the energy in meV/atom above the last step's:
12.350 +0.56 0.314 +1.34
12.104 +1.01 0.318 +1.21
12.139 -0.04 0.108 +0.27
12.205 -0.70 0.387 +0.96
12.161 -0.12 0.109 +0.17
12.148 -0.09 0.095 +0.11
12.133 -0.07 0.070 +0.09
12.136 -0.09 0.116 +0.06
12.145 -0.10 0.119 +0.08
12.151 -0.10 0.092 +0.04
12.135 -0.07 0.057 +0.02
12.133 -0.10 0.086 +0.05
12.137 -0.09 0.040 0.00
Relaxed:
P1; a 7.900, b 8.019, c 11.881, α 90.6, β 90.8, γ 90.7
Na 0.800 0.942 0.351
Na 0.858 0.942 0.650
Na 0.917 0.645 0.897
Na 0.189 0.437 0.654
Na 0.137 0.429 0.353
Na 0.530 0.252 0.890
Hg 0.076 0.144 0.090
Hg 0.481 0.743 0.105
Hg 0.357 0.015 0.664
Hg 0.658 0.505 0.331
H 0.492 0.289 0.665
H 0.499 0.773 0.327
N 0.101 0.126 0.465
N 0.393 0.327 0.143
N 0.084 0.984 0.870
N 0.605 0.846 0.868
N 0.837 0.279 0.755
N 0.891 0.633 0.527
N 0.350 0.723 0.518
N 0.650 0.223 0.479
N 0.160 0.777 0.244
N 0.716 0.082 0.110
N 0.914 0.484 0.122
N 0.300 0.581 0.902
O 0.916 0.508 0.464
O 0.338 0.756 0.624
O 0.229 0.637 0.231
O 0.670 0.080 0.514
O 0.574 0.044 0.145
O 0.995 0.431 0.039
O 0.949 0.276 0.682
O 0.265 0.674 0.988
O 0.328 0.300 0.235
O 0.221 0.225 0.491
O 0.475 0.933 0.874
O 0.087 0.900 0.780
O 0.152 0.125 0.877
O 0.672 0.792 0.959
O 0.008 0.157 0.383
O 0.525 0.412 0.133
O 0.663 0.244 0.371
O 0.385 0.836 0.452
O 0.846 0.032 0.167
O 0.037 0.790 0.305
O 0.446 0.534 0.888
O 0.909 0.397 0.211
O 0.983 0.660 0.610
O 0.760 0.145 0.777
O 0.181 0.544 0.838
O 0.796 0.410 0.804
O 0.325 0.576 0.489
O 0.771 0.729 0.504
O 0.618 0.344 0.539
O 0.224 0.902 0.194
O 0.841 0.619 0.117
O 0.738 0.165 0.025
O 0.400 0.253 0.714
O 0.593 0.742 0.277
O 0.673 0.810 0.778
O 0.076 0.998 0.522
O 0.011 0.922 0.954
O 0.326 0.266 0.053
Na has 6 to 8 O at 2.29–2.82 Å (uncounted ones from 2.83); Hg has 2 or 6 O at 2.02–2.64 Å (uncounted ones from 2.56); H has 1 O at 0.97–0.98 Å; N has 3 O at 1.23–1.30 Å.
By those neighbours, the Na polyhedra share corners and edges with one another and form sheets; the Hg polyhedra share corners with one another and form isolated groups; no two H share an anion; no two N share an anion. All the bonds between cations and anions together form a three-dimensional network.

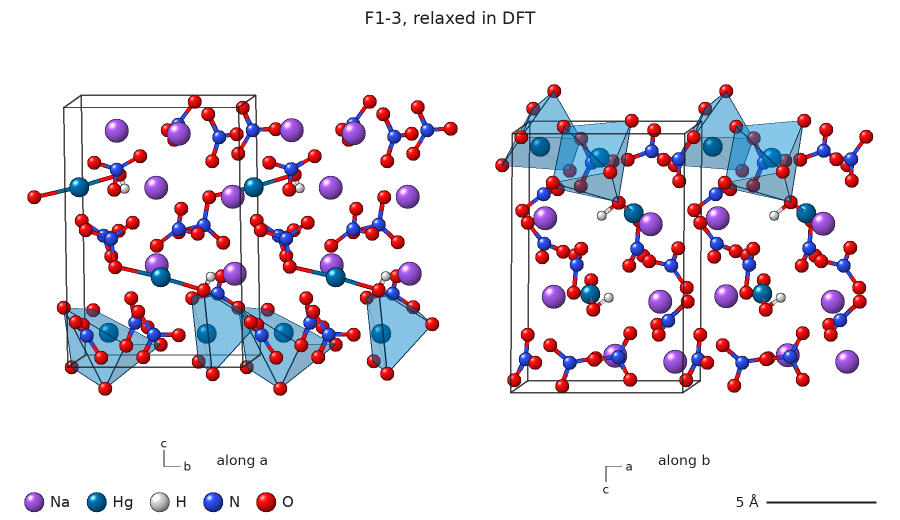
F1-3, relaxed in DFT, seen along a (left) and along b (right), with its conventional cell outlined. Polyhedra are drawn round Hg where four to nine neighbours enclose it, and the bonds of Na are left out.

Volume 12.14 Å³/atom. Energy +2.4 meV/atom above DFT's lowest, where the learned potential had +2.1 above its own lowest of these.
On the final k-mesh, 3×3×2, the largest force is 0.040 eV/Å.
The gap is 2.60 eV, and direct to within 0.005 eV.
The valence top lies at k = (0.000, 0.000, 0.500) in the calculated cell's axes, and is 99% O p. Its inverse masses along x, y and z are 0.00, 0.02 and 0.00 per electron mass.
The conduction bottom lies at k = (0.000, 0.000, 0.000) in the calculated cell's axes, and is 39% Hg s, 34% O p, 10% O s, 8% N p and 4% Hg d. Its inverse masses along x, y and z are 0.41, 0.29 and 0.41 per electron mass.
The relaxation and the bands in r²SCAN+rVV10 took 1932 s on 60 CPU cores (AMD EPYC).
In our DFT code, on that code's own k-mesh, r²SCAN without rVV10 gives a gap of 2.65 eV and the hybrid with 37.7% exact exchange 6.53 eV. That share is 1/ε∞, with ε∞ = 2.65 from r²SCAN's linear response for F1-1, since this one's own ε∞ wasn't calculated. Adding the shift gives 6.49 eV.
The density of states per eV and atom, smeared by 0.1 eV, against the energy in eV from the valence top. An orbital's share counts only what lies in the atoms' spheres. Energies with no states are left out. Columns: total, N p, O s, O p, Hg d.
-8.0: 0.80 0.23 0.07 0.34 0.01
-7.8: 0.81 0.21 0.10 0.37 0.01
-7.6: 0.74 0.19 0.10 0.34 0.01
-7.4: 0.30 0.08 0.04 0.14 0.00
-7.2: 0.23 0.05 0.03 0.11 0.00
-7.0: 0.21 0.03 0.02 0.09 0.03
-6.8: 0.03 0.00 0.00 0.01 0.01
-6.6: 0.10 0.00 0.00 0.03 0.04
-6.4: 0.18 0.01 0.01 0.05 0.08
-6.2: 0.04 0.00 0.00 0.01 0.02
-6.0: 0.04 0.00 0.00 0.01 0.02
-5.8: 0.24 0.00 0.00 0.04 0.15
-5.6: 0.22 0.00 0.00 0.03 0.15
-5.4: 0.64 0.01 0.01 0.06 0.48
-5.2: 0.90 0.01 0.01 0.07 0.69
-5.0: 0.63 0.01 0.01 0.05 0.50
-4.8: 0.13 0.00 0.00 0.02 0.09
-4.6: 0.15 0.00 0.00 0.05 0.06
-4.4: 0.20 0.00 0.01 0.09 0.04
-4.2: 0.17 0.00 0.00 0.08 0.03
-4.0: 0.19 0.00 0.00 0.09 0.02
-3.8: 0.19 0.00 0.00 0.09 0.02
-3.6: 0.12 0.00 0.00 0.07 0.01
-3.4: 0.22 0.00 0.00 0.15 0.01
-3.2: 0.28 0.00 0.00 0.19 0.01
-3.0: 0.47 0.00 0.00 0.32 0.01
-2.8: 0.67 0.00 0.00 0.46 0.02
-2.6: 0.72 0.00 0.00 0.51 0.02
-2.4: 0.95 0.01 0.00 0.68 0.03
-2.2: 0.98 0.00 0.00 0.71 0.03
-2.0: 0.98 0.00 0.00 0.72 0.03
-1.8: 0.93 0.00 0.00 0.69 0.03
-1.6: 0.67 0.00 0.00 0.50 0.03
-1.4: 0.52 0.00 0.00 0.39 0.02
-1.2: 0.26 0.00 0.00 0.19 0.01
-1.0: 0.34 0.00 0.00 0.24 0.02
-0.8: 0.37 0.00 0.00 0.27 0.02
-0.6: 0.51 0.00 0.00 0.39 0.02
-0.4: 0.47 0.00 0.00 0.37 0.02
-0.2: 0.10 0.00 0.00 0.08 0.00
0.0: 0.13 0.00 0.00 0.10 0.00
0.2: 0.02 0.00 0.00 0.01 0.00
2.6: 0.08 0.01 0.00 0.02 0.00
2.8: 0.07 0.01 0.00 0.02 0.00
3.0: 0.07 0.01 0.00 0.02 0.00
3.2: 0.35 0.09 0.01 0.13 0.00
3.4: 0.28 0.08 0.00 0.11 0.00
3.6: 0.28 0.08 0.00 0.11 0.00
3.8: 0.50 0.16 0.00 0.20 0.00
4.0: 0.40 0.12 0.00 0.17 0.00
4.2: 0.28 0.06 0.00 0.11 0.01
4.4: 0.20 0.04 0.00 0.08 0.00
4.6: 0.06 0.01 0.00 0.02 0.00
6.8: 0.01 0.00 0.00 0.00 0.00
7.0: 0.12 0.00 0.01 0.01 0.00
7.2: 0.17 0.00 0.02 0.02 0.00
7.4: 0.17 0.00 0.01 0.02 0.00
7.6: 0.17 0.00 0.01 0.02 0.00
7.8: 0.19 0.00 0.01 0.03 0.00
8.0: 0.21 0.01 0.02 0.03 0.00
8.2: 0.18 0.00 0.01 0.03 0.00
8.4: 0.21 0.01 0.01 0.04 0.00
8.6: 0.24 0.00 0.02 0.04 0.00
8.8: 0.20 0.00 0.01 0.04 0.00
9.0: 0.24 0.00 0.01 0.05 0.00
9.2: 0.28 0.00 0.02 0.06 0.00
9.4: 0.30 0.01 0.02 0.07 0.00
9.6: 0.31 0.01 0.02 0.07 0.00
9.8: 0.34 0.01 0.02 0.08 0.00
10.0: 0.32 0.01 0.01 0.07 0.00
10.2: 0.35 0.01 0.01 0.07 0.00
10.4: 0.33 0.01 0.01 0.06 0.00
10.6: 0.37 0.01 0.01 0.06 0.00
10.8: 0.35 0.01 0.01 0.06 0.00
11.0: 0.29 0.01 0.01 0.05 0.00
11.2: 0.27 0.01 0.01 0.04 0.00
11.4: 0.30 0.02 0.01 0.04 0.00
11.6: 0.30 0.02 0.01 0.04 0.00
11.8: 0.28 0.02 0.01 0.04 0.00
12.0: 0.35 0.03 0.01 0.05 0.00
12.2: 0.32 0.03 0.01 0.04 0.00
12.4: 0.36 0.03 0.01 0.05 0.00
12.6: 0.34 0.03 0.01 0.05 0.00
12.8: 0.36 0.04 0.01 0.05 0.00
13.0: 0.42 0.05 0.01 0.06 0.00
13.2: 0.41 0.05 0.01 0.06 0.00
13.4: 0.38 0.05 0.01 0.06 0.00

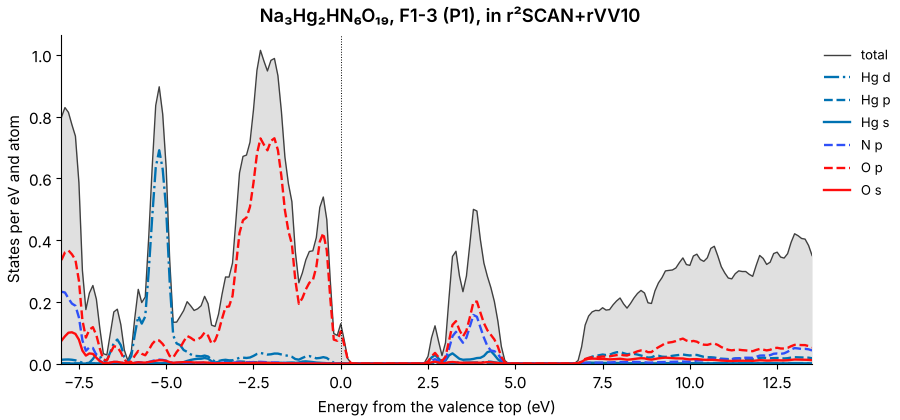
Density of states of F1-3, smeared by 0.1 eV. The gap on the k-mesh is 2.60 eV. The valence top has most weight on O p, and the conduction bottom on Hg s. No bands along a path were calculated for this cell of 62 atoms.

F1-6, an ordering of polymorph F1, has 62 atoms in the cell that was calculated.
Its relaxation, from the learned potential's structure, with the volume in Å³/atom, the pressure in GPa, the largest force in eV/Å and the energy in meV/atom above the last step's:
12.417 +0.42 0.289 +1.35
12.170 +0.86 0.301 +1.10
12.167 -0.01 0.105 +0.24
12.214 -0.54 0.167 +0.67
12.185 -0.07 0.113 +0.07
12.198 -0.20 0.180 +0.18
12.177 -0.08 0.028 0.00
Relaxed:
P21; a 7.866, b 7.990, c 12.012, α 90.0, β 90.3, γ 90.0
Na 2a 0.188 0.933 0.648
Na 2a 0.137 0.943 0.351
Na 2a 0.516 0.743 0.894
Hg 2a 0.920 0.145 0.892
Hg 2a 0.643 0.011 0.336
H 2a 0.510 0.285 0.333
N 2a 0.896 0.132 0.537
N 2a 0.603 0.332 0.856
N 2a 0.914 0.992 0.123
N 2a 0.175 0.275 0.239
N 2a 0.654 0.727 0.481
N 2a 0.285 0.077 0.896
O 2a 0.074 0.508 0.523
O 2a 0.667 0.755 0.375
O 2a 0.754 0.636 0.777
O 2a 0.321 0.081 0.488
O 2a 0.427 0.028 0.869
O 2a 0.017 0.429 0.962
O 2a 0.055 0.286 0.305
O 2a 0.743 0.660 0.020
O 2a 0.659 0.303 0.763
O 2a 0.778 0.231 0.512
O 2a 0.526 0.915 0.126
O 2a 0.917 0.908 0.212
O 2a 0.844 0.130 0.118
O 2a 0.318 0.771 0.058
O 2a 0.984 0.159 0.622
O 2a 0.619 0.843 0.544
O 2a 0.158 0.038 0.830
O 2a 0.235 0.401 0.189
O 2a 0.603 0.247 0.286
Na has 6 or 7 O at 2.31–2.65 Å; Hg has 2 or 5 O at 2.01–2.54 Å; H has 1 O at 0.97 Å; N has 3 O at 1.23–1.30 Å.
By those neighbours, the Na polyhedra share corners and edges with one another and form sheets; the Hg polyhedra share corners with one another and form isolated groups and chains; no two H share an anion; no two N share an anion. All the bonds between cations and anions together form a three-dimensional network.

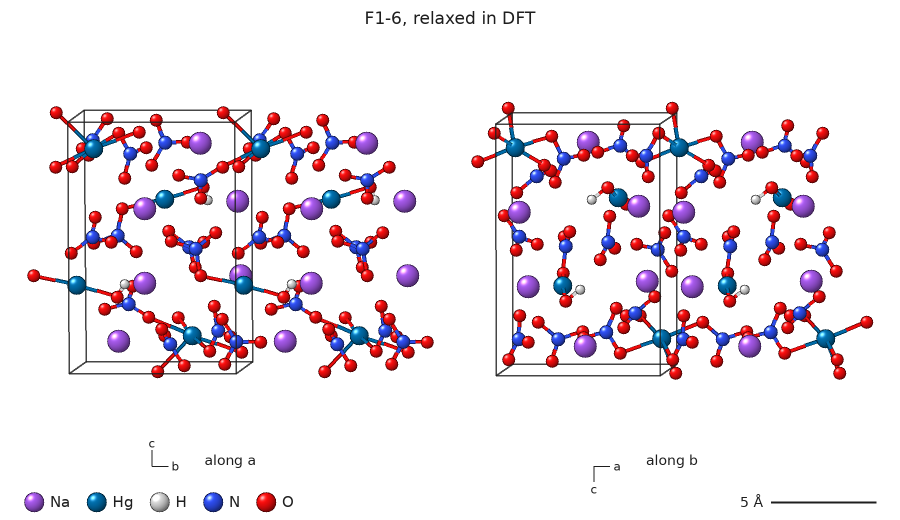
F1-6, relaxed in DFT, seen along a (left) and along b (right), with its conventional cell outlined. The bonds of Na are left out.

Volume 12.18 Å³/atom. Energy +3.2 meV/atom above DFT's lowest, where the learned potential had +2.8 above its own lowest of these.
On the final k-mesh, 3×3×2, the largest force is 0.027 eV/Å.
The gap is 3.16 eV, and direct to within 0.005 eV.
The valence top lies at k = (0.333, 0.333, 0.000) in the calculated cell's axes, and is 93% O p and 6% Hg d. Its inverse masses along x, y and z are 0.01, 0.04 and 0.03 per electron mass.
The conduction bottom lies at k = (0.000, 0.000, 0.000) in the calculated cell's axes, and is 43% Hg s, 32% O p, 10% O s, 7% Hg d and 4% N p. Its inverse masses along x, y and z are 0.66, 0.77 and 0.18 per electron mass.
The relaxation and the bands in r²SCAN+rVV10 took 42.2 CPU core-hours.
In our DFT code, on that code's own k-mesh, r²SCAN without rVV10 gives a gap of 3.20 eV and the hybrid with 37.7% exact exchange 7.00 eV. That share is 1/ε∞, with ε∞ = 2.65 from r²SCAN's linear response for F1-1. Adding the shift gives 6.95 eV.
The density of states per eV and atom, smeared by 0.1 eV, against the energy in eV from the valence top. An orbital's share counts only what lies in the atoms' spheres. Energies with no states are left out. Columns: total, N p, O s, O p, Hg d.
-8.0: 0.62 0.18 0.06 0.26 0.01
-7.8: 0.88 0.26 0.08 0.37 0.01
-7.6: 0.84 0.23 0.09 0.36 0.01
-7.4: 0.78 0.19 0.11 0.36 0.01
-7.2: 0.60 0.14 0.09 0.29 0.00
-7.0: 0.09 0.02 0.01 0.04 0.00
-6.6: 0.10 0.00 0.00 0.04 0.04
-6.4: 0.20 0.01 0.01 0.07 0.08
-6.2: 0.01 0.00 0.00 0.01 0.01
-5.8: 0.01 0.00 0.00 0.00 0.00
-5.6: 0.25 0.01 0.01 0.05 0.15
-5.4: 0.38 0.01 0.01 0.06 0.25
-5.2: 0.47 0.01 0.01 0.05 0.34
-5.0: 0.84 0.01 0.01 0.06 0.66
-4.8: 0.66 0.01 0.01 0.04 0.53
-4.6: 0.27 0.01 0.01 0.03 0.21
-4.4: 0.14 0.00 0.00 0.06 0.04
-4.2: 0.26 0.00 0.01 0.11 0.06
-4.0: 0.14 0.00 0.00 0.06 0.02
-3.8: 0.16 0.00 0.00 0.07 0.02
-3.6: 0.17 0.00 0.00 0.07 0.02
-3.4: 0.17 0.00 0.00 0.09 0.02
-3.2: 0.25 0.00 0.00 0.16 0.01
-3.0: 0.23 0.00 0.00 0.15 0.01
-2.8: 0.38 0.00 0.00 0.26 0.01
-2.6: 0.65 0.00 0.00 0.45 0.02
-2.4: 0.69 0.00 0.00 0.49 0.02
-2.2: 0.95 0.01 0.00 0.68 0.03
-2.0: 1.08 0.01 0.00 0.79 0.03
-1.8: 0.93 0.00 0.00 0.69 0.02
-1.6: 0.89 0.00 0.00 0.66 0.02
-1.4: 0.86 0.00 0.00 0.64 0.03
-1.2: 0.42 0.00 0.00 0.30 0.02
-1.0: 0.25 0.00 0.00 0.18 0.01
-0.8: 0.44 0.00 0.00 0.32 0.03
-0.6: 0.36 0.00 0.00 0.26 0.02
-0.4: 0.43 0.00 0.00 0.33 0.02
-0.2: 0.43 0.00 0.00 0.34 0.01
0.0: 0.34 0.00 0.00 0.26 0.01
0.2: 0.03 0.00 0.00 0.02 0.00
3.2: 0.06 0.01 0.00 0.02 0.00
3.4: 0.25 0.06 0.01 0.09 0.00
3.6: 0.45 0.13 0.00 0.17 0.00
3.8: 0.38 0.11 0.00 0.14 0.00
4.0: 0.48 0.15 0.00 0.19 0.00
4.2: 0.36 0.11 0.00 0.15 0.00
4.4: 0.29 0.07 0.00 0.11 0.01
4.6: 0.24 0.03 0.01 0.09 0.01
4.8: 0.06 0.01 0.00 0.02 0.00

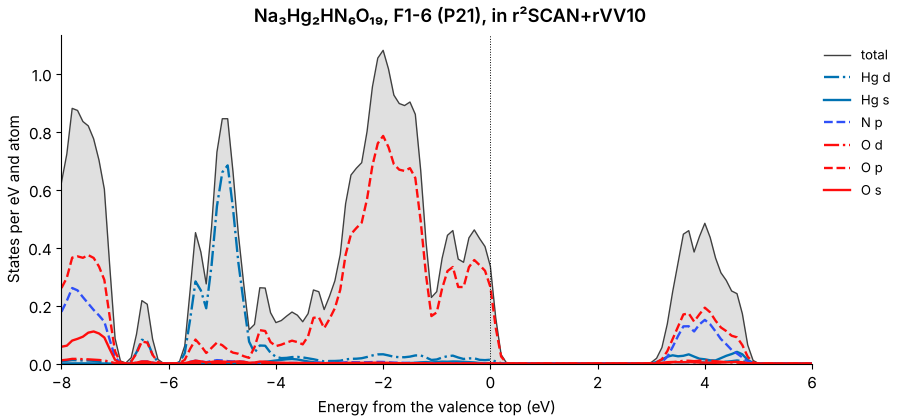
Density of states of F1-6, smeared by 0.1 eV. The gap on the k-mesh is 3.16 eV. The valence top has most weight on O p, and the conduction bottom on Hg s. No bands along a path were calculated for this cell of 62 atoms.

F1-SQS, a special quasirandom structure of polymorph F1, has 62 atoms in the cell that was calculated.
Relaxed:
P1; a 7.896, b 7.916, c 12.091, α 85.8, β 89.7, γ 89.7
Na 0.932 0.198 0.342
Na 0.161 0.937 0.125
Na 0.942 0.136 0.648
Na 0.432 0.855 0.347
Na 0.227 0.503 0.908
Na 0.472 0.323 0.329
Hg 0.675 0.047 0.922
Hg 0.431 0.821 0.658
Hg 0.748 0.520 0.132
Hg 0.029 0.639 0.652
H 0.323 0.518 0.649
H 0.776 0.501 0.336
N 0.121 0.906 0.457
N 0.332 0.620 0.149
N 0.998 0.886 0.874
N 0.845 0.371 0.838
N 0.280 0.161 0.752
N 0.608 0.101 0.531
N 0.731 0.663 0.516
N 0.199 0.372 0.486
N 0.771 0.860 0.251
N 0.083 0.296 0.087
N 0.501 0.098 0.126
N 0.591 0.666 0.917
O 0.482 0.078 0.474
O 0.763 0.665 0.621
O 0.637 0.789 0.221
O 0.068 0.369 0.547
O 0.044 0.452 0.080
O 0.460 0.013 0.044
O 0.239 0.057 0.680
O 0.704 0.696 0.988
O 0.283 0.690 0.233
O 0.215 0.781 0.489
O 0.923 0.507 0.838
O 0.882 0.931 0.803
O 0.119 0.801 0.844
O 0.823 0.288 0.931
O 0.153 0.988 0.369
O 0.410 0.481 0.159
O 0.187 0.336 0.388
O 0.845 0.638 0.451
O 0.015 0.196 0.159
O 0.758 0.967 0.322
O 0.538 0.524 0.906
O 0.402 0.096 0.206
O 0.636 0.002 0.619
O 0.167 0.258 0.783
O 0.538 0.794 0.858
O 0.426 0.164 0.788
O 0.581 0.686 0.489
O 0.711 0.215 0.509
O 0.340 0.411 0.524
O 0.910 0.821 0.211
O 0.637 0.175 0.123
O 0.189 0.244 0.022
O 0.286 0.600 0.703
O 0.746 0.409 0.292
O 0.788 0.317 0.752
O 0.998 0.943 0.517
O 0.981 0.930 0.970
O 0.304 0.689 0.054
Na has 6 or 8 O at 2.27–2.73 Å; Hg has 2 to 6 O at 2.06–2.67 Å (uncounted ones from 2.48); H has 1 O at 0.97–0.99 Å; N has 3 O at 1.22–1.30 Å.
By those neighbours, the Na polyhedra share corners and edges with one another and form a three-dimensional network; the Hg polyhedra share corners with one another and form isolated groups; no two H share an anion; no two N share an anion. All the bonds between cations and anions together form a three-dimensional network.
Volume 12.16 Å³/atom. Energy +11.2 meV/atom above DFT's lowest, where the learned potential had +10.6 above its own lowest of these.
On the final k-mesh, 3×3×2, the largest force is 0.039 eV/Å.
The gap is 2.46 eV, and the smallest direct one 2.49 eV.
The valence top lies at k = (-0.333, 0.333, 0.000) in the calculated cell's axes, and is 95% O p and 4% Hg d. Its inverse masses along x, y and z are 0.03, 0.03 and 0.02 per electron mass.
The conduction bottom lies at k = (0.000, 0.000, 0.000) in the calculated cell's axes, and is 43% Hg s, 32% O p, 12% O s and 6% Hg d. Its inverse masses along x, y and z are 0.97, 0.62 and 0.34 per electron mass.
The relaxation and the bands in r²SCAN+rVV10 took 49.03 CPU core-hours.
In our DFT code, on that code's own k-mesh, r²SCAN without rVV10 gives a gap of 2.51 eV and the hybrid with 37.7% exact exchange 6.22 eV. That share is 1/ε∞, with ε∞ = 2.65 from r²SCAN's linear response for F1-1. Adding the shift gives 6.17 eV.

S10, an ordered state of polymorph S8, has 62 atoms in the cell that was calculated.
Its relaxation, from the learned potential's structure, with the volume in Å³/atom, the pressure in GPa, the largest force in eV/Å and the energy in meV/atom above the last step's:
12.367 +0.53 0.314 +1.30
12.121 +0.98 0.325 +1.10
12.157 -0.18 0.256 +0.37
12.186 -0.52 0.233 +0.61
12.172 -0.09 0.101 +0.14
12.156 -0.09 0.150 +0.15
12.152 -0.08 0.047 +0.03
12.151 -0.13 0.064 +0.07
12.157 -0.13 0.022 0.00
Relaxed:
P1; a 7.876, b 8.076, c 11.856, α 90.0, β 88.6, γ 88.5
Na 0.606 0.048 0.435
Na 0.667 0.342 0.200
Na 0.549 0.069 0.734
Na 0.934 0.555 0.436
Na 0.268 0.751 0.198
Na 0.865 0.559 0.732
Hg 0.220 0.263 0.984
Hg 0.107 0.970 0.427
Hg 0.817 0.857 0.993
Hg 0.351 0.479 0.729
H 0.242 0.695 0.435
H 0.501 0.321 0.882
N 0.836 0.865 0.623
N 0.135 0.679 0.929
N 0.842 0.003 0.220
N 0.356 0.153 0.223
N 0.583 0.717 0.331
N 0.632 0.362 0.554
N 0.101 0.263 0.570
N 0.378 0.798 0.634
N 0.916 0.224 0.839
N 0.456 0.922 0.979
N 0.683 0.513 0.977
N 0.044 0.414 0.182
O 0.652 0.486 0.615
O 0.082 0.227 0.464
O 0.991 0.360 0.849
O 0.409 0.907 0.564
O 0.313 0.969 0.949
O 0.749 0.578 0.061
O 0.697 0.721 0.402
O 0.004 0.315 0.102
O 0.062 0.705 0.839
O 0.952 0.762 0.596
O 0.226 0.068 0.221
O 0.843 0.086 0.309
O 0.921 0.869 0.210
O 0.422 0.204 0.131
O 0.739 0.836 0.705
O 0.270 0.596 0.934
O 0.391 0.817 0.736
O 0.143 0.157 0.638
O 0.586 0.976 0.922
O 0.793 0.218 0.776
O 0.188 0.470 0.183
O 0.669 0.592 0.887
O 0.728 0.333 0.472
O 0.509 0.851 0.304
O 0.932 0.447 0.254
O 0.539 0.585 0.287
O 0.076 0.412 0.595
O 0.512 0.265 0.577
O 0.329 0.656 0.596
O 0.971 0.100 0.892
O 0.632 0.368 0.986
O 0.479 0.829 0.059
O 0.157 0.731 0.382
O 0.400 0.286 0.840
O 0.423 0.190 0.313
O 0.818 0.997 0.568
O 0.759 0.061 0.138
O 0.071 0.737 0.021
Na has 6 to 8 O at 2.29–2.80 Å (uncounted ones from 2.87); Hg has 2 to 6 O at 2.03–2.65 Å (uncounted ones from 2.67); H has 1 O at 0.97–1.00 Å; N has 3 O at 1.22–1.31 Å.
By those neighbours, the Na polyhedra share corners and edges with one another and form sheets; the Hg polyhedra share corners with one another and form isolated groups; no two H share an anion; no two N share an anion. All the bonds between cations and anions together form a three-dimensional network.

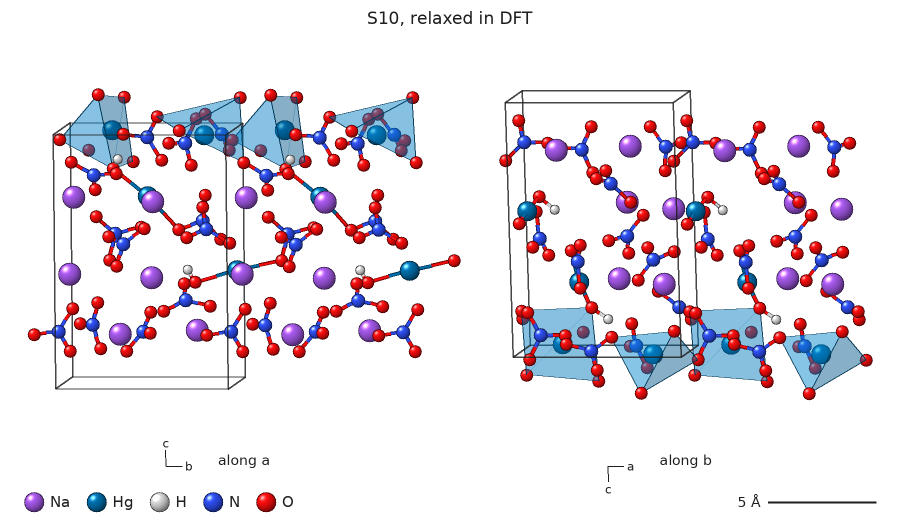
S10, relaxed in DFT, seen along a (left) and along b (right), with its conventional cell outlined. Polyhedra are drawn round Hg where four to nine neighbours enclose it, and the bonds of Na are left out.

Volume 12.16 Å³/atom. Energy +3.5 meV/atom above DFT's lowest, where the learned potential had +3.2 above its own lowest of these.
On the final k-mesh, 3×3×2, the largest force is 0.024 eV/Å.
The gap is 2.60 eV, and direct to within 0.005 eV.
The valence top lies at k = (0.333, 0.000, 0.500) in the calculated cell's axes, and is 99% O p. Its inverse masses along x, y and z are 0.00, 0.04 and 0.01 per electron mass.
The conduction bottom lies at k = (0.000, 0.000, 0.000) in the calculated cell's axes, and is 39% Hg s, 34% O p, 10% O s, 8% N p and 5% Hg d. Its inverse masses along x, y and z are 0.34, 0.29 and 0.47 per electron mass.
The relaxation and the bands in r²SCAN+rVV10 took 33.03 CPU core-hours.
In our DFT code, on that code's own k-mesh, r²SCAN without rVV10 gives a gap of 2.64 eV and the hybrid with 37.7% exact exchange 6.54 eV. That share is 1/ε∞, with ε∞ = 2.65 from r²SCAN's linear response for F1-1, since this one's own ε∞ wasn't calculated. Adding the shift gives 6.50 eV.
The density of states per eV and atom, smeared by 0.1 eV, against the energy in eV from the valence top. An orbital's share counts only what lies in the atoms' spheres. Energies with no states are left out. Columns: total, N p, O s, O p, Hg d.
-8.0: 0.85 0.24 0.09 0.37 0.01
-7.8: 0.79 0.20 0.10 0.36 0.01
-7.6: 0.68 0.18 0.09 0.31 0.01
-7.4: 0.18 0.05 0.02 0.08 0.00
-7.2: 0.27 0.05 0.03 0.12 0.02
-7.0: 0.18 0.03 0.02 0.08 0.02
-6.8: 0.03 0.00 0.00 0.01 0.01
-6.6: 0.22 0.01 0.01 0.07 0.09
-6.4: 0.08 0.00 0.00 0.02 0.03
-6.0: 0.07 0.00 0.00 0.01 0.04
-5.8: 0.22 0.00 0.00 0.04 0.14
-5.6: 0.43 0.01 0.01 0.04 0.32
-5.4: 0.65 0.01 0.01 0.06 0.49
-5.2: 0.77 0.01 0.01 0.07 0.59
-5.0: 0.55 0.01 0.01 0.04 0.43
-4.8: 0.19 0.00 0.00 0.04 0.11
-4.6: 0.10 0.00 0.00 0.04 0.03
-4.4: 0.20 0.00 0.00 0.08 0.04
-4.2: 0.24 0.00 0.00 0.11 0.03
-4.0: 0.16 0.00 0.00 0.08 0.02
-3.8: 0.14 0.00 0.00 0.07 0.01
-3.6: 0.15 0.00 0.00 0.09 0.01
-3.4: 0.18 0.00 0.00 0.12 0.01
-3.2: 0.34 0.00 0.00 0.23 0.01
-3.0: 0.49 0.00 0.00 0.33 0.02
-2.8: 0.67 0.00 0.00 0.46 0.02
-2.6: 0.81 0.01 0.00 0.57 0.02
-2.4: 0.95 0.01 0.00 0.68 0.03
-2.2: 0.99 0.00 0.00 0.72 0.03
-2.0: 1.05 0.00 0.00 0.78 0.03
-1.8: 0.93 0.00 0.00 0.69 0.03
-1.6: 0.50 0.00 0.00 0.37 0.02
-1.4: 0.46 0.00 0.00 0.33 0.02
-1.2: 0.26 0.00 0.00 0.19 0.01
-1.0: 0.40 0.00 0.00 0.30 0.02
-0.8: 0.44 0.00 0.00 0.33 0.02
-0.6: 0.48 0.00 0.00 0.37 0.02
-0.4: 0.36 0.00 0.00 0.28 0.02
-0.2: 0.09 0.00 0.00 0.07 0.00
0.0: 0.13 0.00 0.00 0.10 0.00
0.2: 0.02 0.00 0.00 0.01 0.00
2.6: 0.09 0.01 0.00 0.03 0.00
2.8: 0.06 0.01 0.00 0.02 0.00
3.0: 0.07 0.02 0.00 0.03 0.00
3.2: 0.34 0.08 0.01 0.12 0.01
3.4: 0.28 0.08 0.00 0.11 0.00
3.6: 0.38 0.12 0.00 0.15 0.00
3.8: 0.51 0.16 0.00 0.21 0.00
4.0: 0.36 0.10 0.00 0.15 0.00
4.2: 0.22 0.04 0.00 0.08 0.01
4.4: 0.19 0.04 0.00 0.07 0.00
4.6: 0.05 0.01 0.00 0.02 0.00

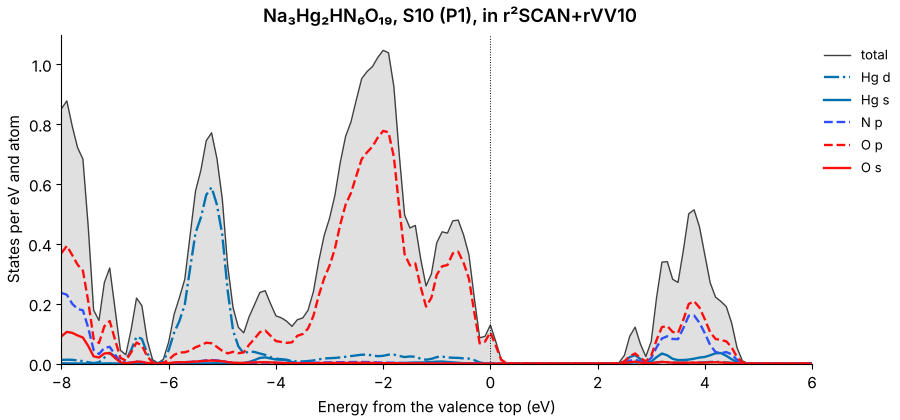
Density of states of S10, smeared by 0.1 eV. The gap on the k-mesh is 2.60 eV. The valence top has most weight on O p, and the conduction bottom on Hg s. No bands along a path were calculated for this cell of 62 atoms.

S11, an ordered state of polymorph S2, has 62 atoms in the cell that was calculated.
Relaxed:
P1; a 7.841, b 8.052, c 11.935, α 91.0, β 91.0, γ 90.7
Na 0.595 0.949 0.567
Na 0.657 0.657 0.807
Na 0.521 0.955 0.273
Na 0.931 0.449 0.566
Na 0.269 0.255 0.808
Na 0.876 0.438 0.270
Hg 0.206 0.749 0.023
Hg 0.097 0.020 0.579
Hg 0.814 0.142 0.005
Hg 0.379 0.511 0.252
H 0.233 0.295 0.588
H 0.495 0.710 0.120
N 0.833 0.138 0.383
N 0.130 0.329 0.058
N 0.824 0.992 0.783
N 0.347 0.854 0.788
N 0.578 0.288 0.673
N 0.626 0.642 0.441
N 0.101 0.730 0.430
N 0.383 0.239 0.406
N 0.901 0.789 0.166
N 0.451 0.086 0.033
N 0.676 0.494 0.030
N 0.038 0.588 0.820
O 0.653 0.519 0.378
O 0.081 0.764 0.536
O 0.974 0.651 0.156
O 0.408 0.096 0.437
O 0.310 0.049 0.071
O 0.744 0.421 0.948
O 0.691 0.289 0.601
O 0.995 0.681 0.904
O 0.057 0.307 0.147
O 0.957 0.234 0.405
O 0.215 0.938 0.790
O 0.828 0.907 0.694
O 0.892 0.132 0.791
O 0.411 0.802 0.879
O 0.733 0.172 0.304
O 0.263 0.414 0.050
O 0.374 0.258 0.298
O 0.140 0.840 0.365
O 0.584 0.040 0.089
O 0.777 0.804 0.226
O 0.185 0.540 0.812
O 0.658 0.420 0.120
O 0.720 0.671 0.524
O 0.504 0.153 0.695
O 0.923 0.553 0.751
O 0.533 0.418 0.723
O 0.078 0.582 0.402
O 0.503 0.736 0.419
O 0.364 0.359 0.469
O 0.962 0.910 0.112
O 0.628 0.639 0.018
O 0.470 0.164 0.946
O 0.136 0.258 0.631
O 0.392 0.732 0.164
O 0.418 0.816 0.700
O 0.811 0.009 0.438
O 0.749 0.931 0.866
O 0.069 0.262 0.968
Na has 6 to 8 O at 2.28–2.79 Å (uncounted ones from 2.81); Hg has 2 or 6 O at 2.02–2.63 Å (uncounted ones from 2.60); H has 1 O at 0.97–0.99 Å; N has 3 O at 1.22–1.31 Å.
By those neighbours, the Na polyhedra share corners and edges with one another and form sheets; the Hg polyhedra share corners with one another and form isolated groups; no two H share an anion; no two N share an anion. All the bonds between cations and anions together form a three-dimensional network.
Volume 12.15 Å³/atom. Energy +3.6 meV/atom above DFT's lowest, where the learned potential had +3.3 above its own lowest of these.
On the final k-mesh, 3×3×2, the largest force is 0.031 eV/Å.
The gap is 2.56 eV, and direct to within 0.005 eV.
The valence top lies at k = (0.333, 0.000, 0.500) in the calculated cell's axes, and is 99% O p. Its inverse masses along x, y and z are 0.00, 0.04 and 0.00 per electron mass.
The conduction bottom lies at k = (0.000, 0.000, 0.000) in the calculated cell's axes, and is 40% Hg s, 34% O p, 11% O s, 7% N p and 5% Hg d. Its inverse masses along x, y and z are 0.41, 0.35 and 0.39 per electron mass.
The relaxation and the bands in r²SCAN+rVV10 took 5163 s on 60 CPU cores (Intel(R) Xeon(R) Processor).
In our DFT code, on that code's own k-mesh, r²SCAN without rVV10 gives a gap of 2.61 eV and the hybrid with 37.7% exact exchange 6.49 eV. That share is 1/ε∞, with ε∞ = 2.65 from r²SCAN's linear response for F1-1, since this one's own ε∞ wasn't calculated. Adding the shift gives 6.45 eV.

S113, an ordered state, has 62 atoms in the cell that was calculated.
Relaxed:
P1; a 8.203, b 8.570, c 10.953, α 92.6, β 91.1, γ 91.9
Na 0.892 0.198 0.977
Na 0.070 0.360 0.420
Na 0.071 0.430 0.752
Na 0.594 0.076 0.428
Na 0.586 0.101 0.746
Na 0.522 0.553 0.723
Hg 0.201 0.781 0.890
Hg 0.969 0.844 0.441
Hg 0.384 0.364 0.218
Hg 0.716 0.806 0.159
H 0.678 0.750 0.383
H 0.328 0.529 0.908
N 0.895 0.162 0.643
N 0.623 0.847 0.904
N 0.969 0.141 0.226
N 0.155 0.621 0.225
N 0.707 0.439 0.337
N 0.395 0.333 0.529
N 0.280 0.939 0.569
N 0.835 0.619 0.625
N 0.220 0.110 0.892
N 0.890 0.575 0.004
N 0.553 0.346 0.975
N 0.380 0.010 0.162
O 0.529 0.308 0.580
O 0.235 0.893 0.459
O 0.360 0.067 0.877
O 0.983 0.647 0.596
O 0.918 0.715 0.976
O 0.624 0.258 0.043
O 0.685 0.296 0.322
O 0.291 0.129 0.145
O 0.692 0.971 0.941
O 0.807 0.064 0.580
O 0.063 0.732 0.240
O 0.996 0.107 0.334
O 0.901 0.043 0.150
O 0.192 0.573 0.121
O 0.863 0.189 0.753
O 0.583 0.822 0.795
O 0.808 0.520 0.702
O 0.179 0.945 0.650
O 0.942 0.465 0.941
O 0.178 0.245 0.890
O 0.336 0.883 0.115
O 0.584 0.353 0.865
O 0.347 0.250 0.436
O 0.837 0.501 0.376
O 0.506 0.029 0.226
O 0.587 0.528 0.312
O 0.426 0.977 0.586
O 0.307 0.439 0.571
O 0.722 0.690 0.578
O 0.106 0.004 0.913
O 0.443 0.433 0.019
O 0.807 0.549 0.097
O 0.730 0.846 0.355
O 0.286 0.575 0.834
O 0.214 0.555 0.318
O 0.011 0.234 0.597
O 0.008 0.274 0.193
O 0.588 0.742 0.979
Na has 7 or 8 O at 2.27–2.68 Å; Hg has 2 to 6 O at 1.99–2.66 Å (uncounted ones from 2.58); H has 1 O at 0.97–0.98 Å; N has 3 O at 1.22–1.31 Å.
By those neighbours, the Na polyhedra share corners, edges and faces with one another and form a three-dimensional network; the Hg polyhedra share corners with one another and form isolated groups; no two H share an anion; no two N share an anion. All the bonds between cations and anions together form a three-dimensional network.
Volume 12.40 Å³/atom. Energy +11.6 meV/atom above DFT's lowest, where the learned potential had +9.6 above its own lowest of these.
On the final k-mesh, 3×3×2, the largest force is 0.033 eV/Å.
The gap is 2.89 eV, and direct to within 0.005 eV.
The valence top lies at k = (0.000, 0.333, 0.000) in the calculated cell's axes, and is 89% O p and 9% Hg d. Its inverse masses along x, y and z are 0.05, 0.01 and 0.05 per electron mass.
The conduction bottom lies at k = (0.000, 0.000, 0.000) in the calculated cell's axes, and is 41% Hg s, 36% O p, 10% O s, 6% N p and 3% Hg d. Its inverse masses along x, y and z are 0.45, 0.61 and 0.12 per electron mass.
The relaxation and the bands in r²SCAN+rVV10 took 91.92 CPU core-hours.
In our DFT code, on that code's own k-mesh, r²SCAN without rVV10 gives a gap of 2.94 eV and the hybrid with 37.7% exact exchange 6.65 eV. That share is 1/ε∞, with ε∞ = 2.65 from r²SCAN's linear response for F1-1, since this one's own ε∞ wasn't calculated. Adding the shift gives 6.60 eV.

S14, an ordered state, has 62 atoms in the cell that was calculated.
Relaxed:
P1; a 7.813, b 8.041, c 12.029, α 92.3, β 92.8, γ 91.8
Na 0.600 0.942 0.565
Na 0.664 0.659 0.801
Na 0.934 0.451 0.563
Na 0.266 0.248 0.800
Na 0.858 0.442 0.263
Na 0.331 0.516 0.282
Hg 0.232 0.736 0.025
Hg 0.109 0.024 0.573
Hg 0.830 0.147 0.999
Hg 0.517 0.939 0.259
H 0.239 0.301 0.574
H 0.516 0.687 0.122
N 0.828 0.127 0.375
N 0.140 0.328 0.081
N 0.847 0.999 0.775
N 0.360 0.851 0.778
N 0.584 0.286 0.665
N 0.617 0.629 0.434
N 0.102 0.730 0.427
N 0.386 0.214 0.385
N 0.919 0.771 0.166
N 0.460 0.088 0.019
N 0.691 0.487 0.012
N 0.053 0.594 0.822
O 0.629 0.508 0.367
O 0.082 0.767 0.532
O 0.998 0.638 0.150
O 0.430 0.078 0.428
O 0.322 0.046 0.058
O 0.751 0.425 0.925
O 0.700 0.277 0.597
O 0.018 0.696 0.904
O 0.060 0.290 0.164
O 0.941 0.236 0.399
O 0.230 0.938 0.777
O 0.845 0.916 0.684
O 0.930 0.133 0.790
O 0.425 0.807 0.870
O 0.729 0.148 0.289
O 0.274 0.414 0.088
O 0.382 0.222 0.282
O 0.143 0.837 0.364
O 0.599 0.033 0.067
O 0.798 0.768 0.230
O 0.194 0.530 0.823
O 0.686 0.404 0.098
O 0.724 0.660 0.512
O 0.508 0.153 0.691
O 0.941 0.569 0.748
O 0.538 0.421 0.706
O 0.079 0.579 0.399
O 0.491 0.725 0.420
O 0.349 0.334 0.445
O 0.966 0.899 0.119
O 0.638 0.632 0.011
O 0.473 0.177 0.939
O 0.147 0.266 0.620
O 0.416 0.725 0.162
O 0.427 0.806 0.691
O 0.810 0.000 0.429
O 0.762 0.942 0.853
O 0.081 0.277 0.983
Na has 6 to 8 O at 2.29–2.79 Å (uncounted ones from 2.80); Hg has 2 to 5 O at 2.01–2.56 Å (uncounted ones from 2.58); H has 1 O at 0.97–0.99 Å; N has 3 O at 1.22–1.30 Å.
By those neighbours, the Na polyhedra share corners and edges with one another and form sheets; the Hg polyhedra share corners with one another and form isolated groups; no two H share an anion; no two N share an anion. All the bonds between cations and anions together form a three-dimensional network.
Volume 12.16 Å³/atom. Energy +4.2 meV/atom above DFT's lowest, where the learned potential had +3.6 above its own lowest of these.
On the final k-mesh, 3×3×2, the largest force is 0.029 eV/Å.
The gap is 2.57 eV, and direct to within 0.005 eV.
The valence top lies at k = (0.333, 0.000, 0.000) in the calculated cell's axes, and is 99% O p. Its inverse masses along x, y and z are 0.01, 0.05 and 0.00 per electron mass.
The conduction bottom lies at k = (0.000, 0.000, 0.000) in the calculated cell's axes, and is 43% Hg s, 32% O p, 11% O s, 6% N p and 4% Hg d. Its inverse masses along x, y and z are 0.59, 0.41 and 0.32 per electron mass.
The relaxation and the bands in r²SCAN+rVV10 took 4385 s on 60 CPU cores (AMD EPYC).
In our DFT code, on that code's own k-mesh, r²SCAN without rVV10 gives a gap of 2.62 eV and the hybrid with 37.7% exact exchange 6.51 eV. That share is 1/ε∞, with ε∞ = 2.65 from r²SCAN's linear response for F1-1, since this one's own ε∞ wasn't calculated. Adding the shift gives 6.46 eV.

S15, an ordered state, has 62 atoms in the cell that was calculated.
Relaxed:
P1; a 7.819, b 8.100, c 11.913, α 92.8, β 92.5, γ 91.0
Na 0.921 0.442 0.567
Na 0.587 0.936 0.570
Na 0.654 0.660 0.811
Na 0.270 0.259 0.804
Na 0.848 0.430 0.267
Na 0.326 0.513 0.286
Hg 0.210 0.734 0.029
Hg 0.091 0.013 0.582
Hg 0.492 0.933 0.268
Hg 0.811 0.140 0.013
H 0.492 0.685 0.124
H 0.221 0.287 0.579
N 0.813 0.121 0.379
N 0.117 0.329 0.063
N 0.826 0.994 0.786
N 0.341 0.857 0.784
N 0.573 0.285 0.672
N 0.605 0.624 0.440
N 0.086 0.720 0.433
N 0.367 0.212 0.393
N 0.892 0.765 0.173
N 0.431 0.083 0.028
N 0.666 0.478 0.026
N 0.039 0.590 0.821
O 0.618 0.501 0.374
O 0.064 0.758 0.539
O 0.970 0.632 0.154
O 0.411 0.074 0.433
O 0.288 0.045 0.061
O 0.743 0.408 0.946
O 0.683 0.282 0.599
O 0.000 0.683 0.908
O 0.011 0.273 0.132
O 0.930 0.226 0.401
O 0.209 0.941 0.788
O 0.817 0.896 0.701
O 0.893 0.132 0.786
O 0.412 0.813 0.875
O 0.712 0.142 0.295
O 0.240 0.415 0.100
O 0.357 0.221 0.289
O 0.124 0.827 0.369
O 0.564 0.023 0.079
O 0.771 0.764 0.237
O 0.187 0.545 0.811
O 0.645 0.406 0.114
O 0.712 0.657 0.518
O 0.503 0.151 0.696
O 0.921 0.554 0.752
O 0.529 0.417 0.719
O 0.065 0.571 0.404
O 0.477 0.718 0.427
O 0.336 0.331 0.456
O 0.941 0.893 0.128
O 0.611 0.620 0.012
O 0.454 0.173 0.950
O 0.131 0.254 0.628
O 0.392 0.722 0.166
O 0.404 0.813 0.693
O 0.795 0.999 0.437
O 0.761 0.942 0.875
O 0.089 0.296 0.961
Na has 6 to 8 O at 2.31–2.74 Å (uncounted ones from 2.81); Hg has 2 to 6 O at 2.01–2.67 Å (uncounted ones from 2.57); H has 1 O at 0.97–0.99 Å; N has 3 O at 1.22–1.30 Å.
By those neighbours, the Na polyhedra share corners and edges with one another and form sheets; the Hg polyhedra share corners with one another and form isolated groups; no two H share an anion; no two N share an anion. All the bonds between cations and anions together form a three-dimensional network.
Volume 12.14 Å³/atom. Energy +4.4 meV/atom above DFT's lowest, where the learned potential had +3.7 above its own lowest of these.
On the final k-mesh, 3×3×2, the largest force is 0.028 eV/Å.
The gap is 2.64 eV, and direct to within 0.005 eV.
The valence top lies at k = (0.000, 0.000, 0.500) in the calculated cell's axes, and is 99% O p. Its inverse masses along x, y and z are 0.00, 0.04 and 0.01 per electron mass.
The conduction bottom lies at k = (0.000, 0.000, 0.000) in the calculated cell's axes, and is 43% Hg s, 31% O p, 11% O s, 6% N p and 4% Hg d. Its inverse masses along x, y and z are 0.62, 0.57 and 0.33 per electron mass.
The relaxation and the bands in r²SCAN+rVV10 took 2847 s on 60 CPU cores (AMD EPYC).
In our DFT code, on that code's own k-mesh, r²SCAN without rVV10 gives a gap of 2.69 eV and the hybrid with 37.7% exact exchange 6.58 eV. That share is 1/ε∞, with ε∞ = 2.65 from r²SCAN's linear response for F1-1, since this one's own ε∞ wasn't calculated. Adding the shift gives 6.53 eV.

S16, an ordered state, has 62 atoms in the cell that was calculated.
Relaxed:
P1; a 7.829, b 8.073, c 11.979, α 87.8, β 89.0, γ 89.1
Na 0.776 0.263 0.006
Na 0.174 0.838 0.995
Na 0.399 0.062 0.544
Na 0.081 0.582 0.549
Na 0.735 0.742 0.783
Na 0.129 0.556 0.245
Hg 0.885 0.988 0.539
Hg 0.350 0.357 0.801
Hg 0.461 0.066 0.224
Hg 0.630 0.484 0.241
H 0.027 0.823 0.685
H 0.756 0.197 0.263
N 0.174 0.875 0.357
N 0.872 0.656 0.033
N 0.208 0.012 0.785
N 0.666 0.175 0.746
N 0.450 0.728 0.644
N 0.371 0.380 0.432
N 0.902 0.317 0.446
N 0.633 0.779 0.375
N 0.108 0.222 0.153
N 0.559 0.919 0.999
N 0.370 0.494 0.033
N 0.984 0.428 0.795
O 0.494 0.282 0.413
O 0.917 0.333 0.546
O 0.014 0.342 0.124
O 0.604 0.928 0.397
O 0.693 0.983 0.029
O 0.292 0.562 0.952
O 0.330 0.729 0.577
O 0.006 0.342 0.880
O 0.951 0.694 0.118
O 0.055 0.776 0.379
O 0.800 0.095 0.757
O 0.254 0.078 0.873
O 0.206 0.096 0.694
O 0.595 0.233 0.835
O 0.274 0.844 0.276
O 0.742 0.565 0.042
O 0.625 0.746 0.271
O 0.858 0.172 0.410
O 0.427 0.924 0.064
O 0.223 0.249 0.224
O 0.844 0.473 0.760
O 0.371 0.566 0.124
O 0.354 0.511 0.373
O 0.529 0.860 0.658
O 0.118 0.474 0.735
O 0.497 0.599 0.697
O 0.925 0.428 0.374
O 0.266 0.345 0.509
O 0.669 0.673 0.446
O 0.090 0.083 0.116
O 0.445 0.357 0.022
O 0.544 0.849 0.911
O 0.932 0.790 0.638
O 0.679 0.235 0.204
O 0.597 0.203 0.655
O 0.195 0.999 0.413
O 0.165 0.864 0.790
O 0.920 0.708 0.939
Na has 6 to 8 O at 2.29–2.76 Å (uncounted ones from 2.78); Hg has 2 or 5 O at 1.99–2.59 Å (uncounted ones from 2.55); H has 1 O at 0.97–0.98 Å; N has 3 O at 1.21–1.31 Å.
By those neighbours, the Na polyhedra share corners with one another and form a three-dimensional network; the Hg polyhedra share corners with one another and form isolated groups; no two H share an anion; no two N share an anion. All the bonds between cations and anions together form a three-dimensional network.
Volume 12.20 Å³/atom. Energy +4.3 meV/atom above DFT's lowest, where the learned potential had +3.7 above its own lowest of these.
On the final k-mesh, 3×3×2, the largest force is 0.019 eV/Å.
The gap is 2.87 eV, and the smallest direct one 2.89 eV.
The valence top lies at k = (-0.333, 0.333, 0.500) in the calculated cell's axes, and is 93% O p and 6% Hg d. Its inverse masses along x, y and z are 0.03, 0.08 and 0.01 per electron mass.
The conduction bottom lies at k = (0.000, 0.000, 0.000) in the calculated cell's axes, and is 43% Hg s, 34% O p, 12% O s, 4% Hg d and 3% N p. Its inverse masses along x, y and z are 0.04, 0.93 and 0.21 per electron mass.
The relaxation and the bands in r²SCAN+rVV10 took 54.67 CPU core-hours.
In our DFT code, on that code's own k-mesh, r²SCAN without rVV10 gives a gap of 2.91 eV and the hybrid with 37.7% exact exchange 6.71 eV. That share is 1/ε∞, with ε∞ = 2.65 from r²SCAN's linear response for F1-1, since this one's own ε∞ wasn't calculated. Adding the shift gives 6.67 eV.

S17, an ordered state, has 62 atoms in the cell that was calculated.
Its relaxation, from the learned potential's structure, with the volume in Å³/atom, the pressure in GPa, the largest force in eV/Å and the energy in meV/atom above the last step's:
12.262 +0.59 0.328 +1.28
12.018 +1.06 0.339 +1.15
12.080 -0.09 0.177 +0.29
12.109 -0.49 0.263 +0.74
12.089 -0.09 0.098 +0.19
12.077 -0.04 0.096 +0.19
12.068 -0.04 0.094 +0.09
12.071 -0.11 0.146 +0.12
12.075 -0.07 0.062 +0.02
12.069 -0.10 0.166 +0.05
12.065 -0.06 0.046 0.00
12.063 -0.10 0.152 +0.03
12.068 -0.08 0.013 0.00
Relaxed:
P1; a 7.893, b 7.953, c 11.921, α 90.4, β 90.8, γ 90.1
Na 0.203 0.142 0.000
Na 0.384 0.945 0.428
Na 0.341 0.657 0.184
Na 0.464 0.940 0.729
Na 0.766 0.238 0.179
Na 0.115 0.431 0.743
Hg 0.791 0.757 0.974
Hg 0.898 0.007 0.422
Hg 0.065 0.432 0.432
Hg 0.607 0.480 0.762
H 0.764 0.296 0.418
H 0.495 0.704 0.876
N 0.145 0.120 0.620
N 0.857 0.351 0.943
N 0.157 0.994 0.216
N 0.644 0.843 0.219
N 0.417 0.289 0.340
N 0.345 0.623 0.555
N 0.884 0.717 0.573
N 0.606 0.216 0.596
N 0.097 0.789 0.837
N 0.560 0.072 0.980
N 0.323 0.485 0.977
N 0.964 0.587 0.187
O 0.324 0.494 0.612
O 0.890 0.745 0.466
O 0.010 0.656 0.853
O 0.586 0.073 0.557
O 0.713 0.040 0.956
O 0.286 0.416 0.066
O 0.299 0.243 0.407
O 0.997 0.675 0.102
O 0.890 0.325 0.842
O 0.020 0.217 0.603
O 0.775 0.931 0.223
O 0.145 0.915 0.309
O 0.076 0.125 0.200
O 0.592 0.785 0.126
O 0.250 0.155 0.695
O 0.721 0.428 0.968
O 0.598 0.230 0.704
O 0.849 0.829 0.639
O 0.443 0.021 0.917
O 0.212 0.783 0.768
O 0.820 0.539 0.208
O 0.323 0.400 0.886
O 0.244 0.652 0.472
O 0.517 0.177 0.309
O 0.089 0.553 0.249
O 0.430 0.436 0.311
O 0.917 0.569 0.602
O 0.461 0.724 0.573
O 0.633 0.342 0.539
O 0.062 0.918 0.891
O 0.360 0.638 0.976
O 0.529 0.154 0.066
O 0.863 0.260 0.376
O 0.596 0.718 0.828
O 0.564 0.809 0.305
O 0.163 0.992 0.560
O 0.253 0.937 0.144
O 0.952 0.302 0.019
Na has 7 or 8 O at 2.30–2.68 Å; Hg has 2 to 7 O at 2.04–2.69 Å (uncounted ones from 2.62); H has 1 O at 0.98–0.99 Å; N has 3 O at 1.21–1.31 Å.
By those neighbours, the Na polyhedra share corners and edges with one another and form a three-dimensional network; the Hg polyhedra share corners with one another and form isolated groups; no two H share an anion; no two N share an anion. All the bonds between cations and anions together form a three-dimensional network.

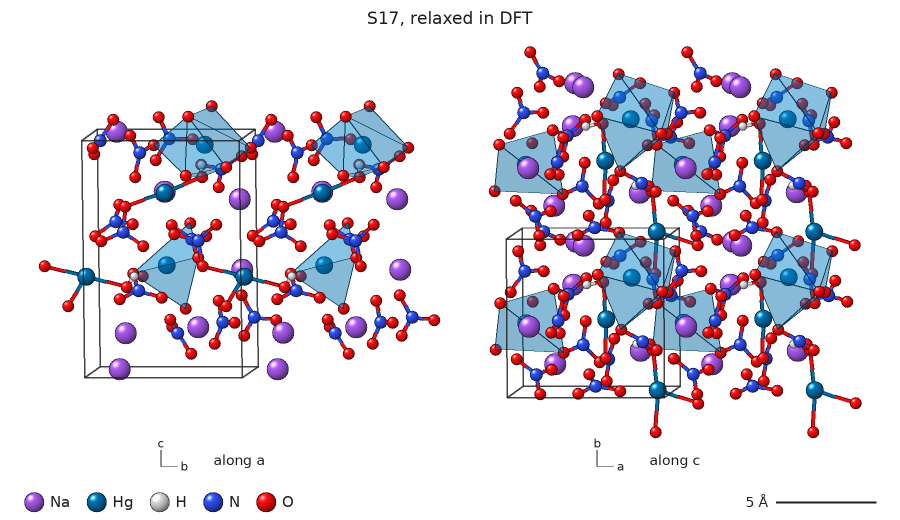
S17, relaxed in DFT, seen along a (left) and along c (right), with its conventional cell outlined. Polyhedra are drawn round Hg where four to nine neighbours enclose it, and the bonds of Na are left out.

Volume 12.07 Å³/atom. Energy +3.5 meV/atom above DFT's lowest, where the learned potential had +3.7 above its own lowest of these.
On the final k-mesh, 3×3×2, the largest force is 0.015 eV/Å.
The gap is 2.68 eV, and the smallest direct one 2.68 eV.
The valence top lies at k = (0.000, 0.333, 0.500) in the calculated cell's axes, and is 98% O p. Its inverse masses along x, y and z are 0.01, 0.02 and 0.00 per electron mass.
The conduction bottom lies at k = (0.000, 0.000, 0.000) in the calculated cell's axes, and is 42% Hg s, 33% O p, 12% O s, 5% N p and 4% Hg d. Its inverse masses along x, y and z are 0.85, 0.23 and 0.68 per electron mass.
The relaxation and the bands in r²SCAN+rVV10 took 6345 s on 60 CPU cores (Intel(R) Xeon(R) Processor).
In our DFT code, on that code's own k-mesh, r²SCAN without rVV10 gives a gap of 2.72 eV and the hybrid with 37.7% exact exchange 6.57 eV. That share is 1/ε∞, with ε∞ = 2.65 from r²SCAN's linear response for F1-1, since this one's own ε∞ wasn't calculated. Adding the shift gives 6.53 eV.
The density of states per eV and atom, smeared by 0.1 eV, against the energy in eV from the valence top. An orbital's share counts only what lies in the atoms' spheres. Energies with no states are left out. Columns: total, N p, O s, O p, Hg d.
-8.0: 0.79 0.22 0.07 0.33 0.01
-7.8: 0.83 0.22 0.09 0.37 0.02
-7.6: 0.89 0.24 0.10 0.40 0.02
-7.4: 0.65 0.17 0.08 0.30 0.01
-7.2: 0.39 0.10 0.05 0.18 0.00
-7.0: 0.22 0.05 0.03 0.10 0.00
-6.8: 0.14 0.01 0.01 0.06 0.03
-6.6: 0.14 0.01 0.01 0.05 0.04
-6.4: 0.13 0.00 0.00 0.04 0.06
-6.2: 0.19 0.00 0.00 0.05 0.10
-6.0: 0.04 0.00 0.00 0.01 0.02
-5.8: 0.07 0.00 0.00 0.01 0.05
-5.6: 0.14 0.00 0.00 0.02 0.09
-5.4: 0.35 0.00 0.00 0.04 0.26
-5.2: 0.75 0.01 0.01 0.06 0.59
-5.0: 0.66 0.01 0.01 0.05 0.52
-4.8: 0.51 0.01 0.01 0.05 0.38
-4.6: 0.24 0.00 0.01 0.05 0.14
-4.4: 0.08 0.00 0.00 0.02 0.03
-4.2: 0.19 0.00 0.00 0.07 0.06
-4.0: 0.22 0.00 0.00 0.10 0.03
-3.8: 0.19 0.00 0.00 0.09 0.02
-3.6: 0.15 0.00 0.00 0.08 0.01
-3.4: 0.19 0.00 0.00 0.12 0.01
-3.2: 0.21 0.00 0.00 0.14 0.01
-3.0: 0.38 0.00 0.00 0.26 0.02
-2.8: 0.50 0.00 0.00 0.34 0.02
-2.6: 0.62 0.00 0.00 0.43 0.02
-2.4: 0.81 0.01 0.00 0.57 0.02
-2.2: 0.89 0.00 0.00 0.64 0.02
-2.0: 0.88 0.00 0.00 0.64 0.02
-1.8: 1.01 0.00 0.00 0.74 0.03
-1.6: 1.03 0.00 0.00 0.77 0.03
-1.4: 0.68 0.00 0.00 0.50 0.03
-1.2: 0.42 0.00 0.00 0.31 0.03
-1.0: 0.36 0.00 0.00 0.25 0.03
-0.8: 0.25 0.00 0.00 0.18 0.02
-0.6: 0.23 0.00 0.00 0.18 0.01
-0.4: 0.38 0.00 0.00 0.30 0.02
-0.2: 0.58 0.00 0.00 0.46 0.02
0.0: 0.25 0.00 0.00 0.20 0.01
0.2: 0.02 0.00 0.00 0.01 0.00
2.6: 0.02 0.00 0.00 0.01 0.00
2.8: 0.10 0.01 0.01 0.03 0.00
3.0: 0.16 0.03 0.01 0.05 0.00
3.2: 0.19 0.05 0.00 0.07 0.00
3.4: 0.18 0.05 0.00 0.07 0.00
3.6: 0.21 0.06 0.00 0.08 0.00
3.8: 0.37 0.11 0.00 0.14 0.00
4.0: 0.43 0.13 0.00 0.17 0.00
4.2: 0.42 0.12 0.00 0.17 0.00
4.4: 0.31 0.07 0.00 0.13 0.00
4.6: 0.11 0.02 0.00 0.04 0.00
4.8: 0.08 0.02 0.00 0.03 0.00
7.0: 0.07 0.00 0.01 0.01 0.00
7.2: 0.14 0.00 0.01 0.02 0.00
7.4: 0.14 0.00 0.01 0.02 0.00
7.6: 0.15 0.00 0.01 0.02 0.00
7.8: 0.20 0.00 0.02 0.03 0.00
8.0: 0.18 0.00 0.01 0.02 0.00
8.2: 0.18 0.00 0.01 0.03 0.00
8.4: 0.20 0.00 0.01 0.03 0.00
8.6: 0.19 0.00 0.01 0.03 0.00
8.8: 0.21 0.00 0.02 0.04 0.00
9.0: 0.22 0.00 0.02 0.04 0.00
9.2: 0.25 0.00 0.02 0.05 0.00
9.4: 0.30 0.01 0.02 0.06 0.00
9.6: 0.31 0.01 0.02 0.07 0.00
9.8: 0.29 0.01 0.02 0.07 0.00
10.0: 0.31 0.01 0.02 0.07 0.00
10.2: 0.36 0.01 0.02 0.08 0.00
10.4: 0.36 0.01 0.01 0.08 0.00
10.6: 0.34 0.01 0.01 0.07 0.00
10.8: 0.30 0.01 0.01 0.06 0.00
11.0: 0.30 0.01 0.01 0.05 0.00
11.2: 0.27 0.01 0.01 0.04 0.00
11.4: 0.34 0.02 0.01 0.05 0.00
11.6: 0.33 0.02 0.01 0.05 0.00
11.8: 0.32 0.02 0.01 0.05 0.00
12.0: 0.31 0.02 0.01 0.04 0.00
12.2: 0.35 0.03 0.01 0.05 0.00
12.4: 0.34 0.03 0.01 0.05 0.00
12.6: 0.37 0.04 0.01 0.05 0.00
12.8: 0.36 0.04 0.01 0.05 0.00
13.0: 0.39 0.04 0.01 0.06 0.00
13.2: 0.37 0.04 0.01 0.05 0.00
13.4: 0.35 0.04 0.01 0.05 0.00
13.6: 0.34 0.04 0.01 0.05 0.00

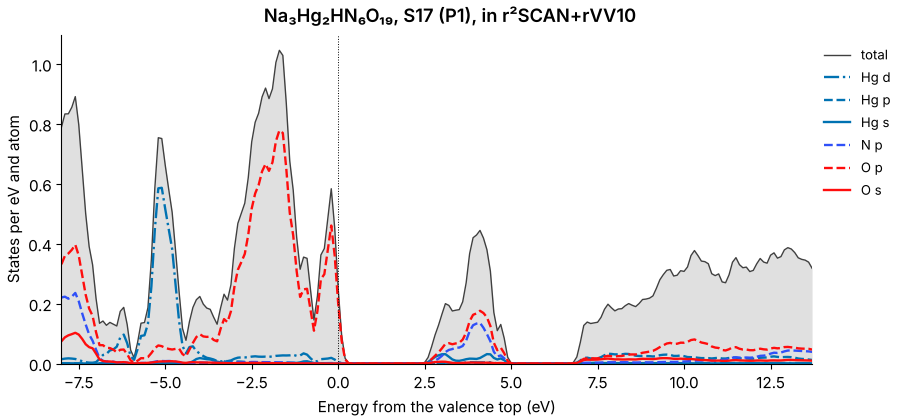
Density of states of S17, smeared by 0.1 eV. The gap on the k-mesh is 2.68 eV. The valence top has most weight on O p, and the conduction bottom on Hg s. No bands along a path were calculated for this cell of 62 atoms.

S18, an ordered state that relaxes into another polymorph, has 62 atoms in the cell that was calculated.
Its relaxation, from the learned potential's structure, with the volume in Å³/atom, the pressure in GPa, the largest force in eV/Å and the energy in meV/atom above the last step's:
12.371 +0.63 0.380 +4.55
12.126 +1.04 0.393 +4.30
12.098 -0.06 0.721 +3.55
12.216 -0.82 0.418 +3.90
12.198 -0.20 0.226 +3.36
12.143 -0.09 0.185 +3.27
12.117 -0.18 0.307 +2.99
12.099 -0.38 1.057 +3.15
12.137 -0.07 0.378 +2.81
12.118 -0.18 0.713 +2.29
12.058 -0.36 1.324 +2.26
12.048 -0.28 0.449 +2.01
12.050 -0.42 1.007 +1.43
12.075 -0.11 0.523 +1.61
12.066 -0.12 1.036 +1.55
12.145 +0.11 0.816 +1.72
12.046 -0.16 0.762 +1.26
12.075 +0.10 0.716 +1.05
12.079 -0.11 0.331 +0.86
12.055 -0.43 0.609 +1.15
12.056 -0.03 0.575 +0.52
12.057 -0.08 0.561 +0.79
12.082 -0.21 0.368 +0.54
12.066 -0.10 0.386 +0.33
12.068 -0.18 0.282 +0.24
12.056 -0.08 0.160 +0.18
12.058 -0.14 0.178 +0.09
12.062 -0.09 0.116 +0.10
12.059 -0.14 0.230 +0.09
12.059 -0.11 0.152 +0.06
12.061 -0.12 0.113 +0.04
12.064 -0.08 0.058 +0.03
12.060 -0.14 0.084 +0.01
12.059 -0.13 0.082 0.00
The relaxation didn't finish. Its last structure:
P1; a 7.840, b 8.087, c 11.797, α 90.3, β 91.5, γ 90.1
Na 0.818 0.143 0.003
Na 0.605 0.929 0.563
Na 0.675 0.652 0.814
Na 0.530 0.949 0.267
Na 0.952 0.452 0.558
Na 0.883 0.432 0.262
Hg 0.202 0.753 0.020
Hg 0.085 0.006 0.583
Hg 0.276 0.246 0.805
Hg 0.384 0.506 0.246
H 0.251 0.277 0.585
H 0.495 0.708 0.114
N 0.846 0.134 0.386
N 0.131 0.337 0.043
N 0.835 0.982 0.781
N 0.359 0.842 0.781
N 0.596 0.286 0.668
N 0.637 0.631 0.436
N 0.111 0.723 0.425
N 0.386 0.226 0.401
N 0.900 0.788 0.162
N 0.447 0.084 0.019
N 0.677 0.488 0.031
N 0.044 0.583 0.812
O 0.658 0.504 0.376
O 0.143 0.838 0.363
O 0.977 0.652 0.150
O 0.411 0.083 0.433
O 0.296 0.049 0.039
O 0.747 0.418 0.952
O 0.710 0.298 0.598
O 0.999 0.676 0.895
O 0.054 0.306 0.131
O 0.969 0.230 0.407
O 0.222 0.926 0.779
O 0.842 0.888 0.694
O 0.907 0.118 0.782
O 0.421 0.795 0.874
O 0.744 0.165 0.307
O 0.265 0.422 0.045
O 0.380 0.250 0.293
O 0.094 0.576 0.391
O 0.567 0.038 0.081
O 0.782 0.797 0.229
O 0.197 0.548 0.802
O 0.655 0.414 0.123
O 0.737 0.664 0.516
O 0.527 0.146 0.684
O 0.931 0.533 0.746
O 0.541 0.409 0.721
O 0.092 0.745 0.533
O 0.513 0.726 0.413
O 0.366 0.344 0.466
O 0.948 0.910 0.106
O 0.630 0.636 0.019
O 0.483 0.171 0.933
O 0.156 0.248 0.634
O 0.393 0.732 0.161
O 0.430 0.804 0.692
O 0.827 0.007 0.445
O 0.753 0.933 0.863
O 0.073 0.280 0.950
Na has 7 to 9 O at 2.31–2.75 Å; Hg has 2 to 6 O at 2.10–2.63 Å (uncounted ones from 2.56); H has 1 O at 0.98–1.00 Å; N has 3 O at 1.22–1.30 Å.
By those neighbours, the Na polyhedra share corners and edges with one another and form sheets; the Hg polyhedra share corners with one another and form isolated groups; no two H share an anion; no two N share an anion. All the bonds between cations and anions together form a three-dimensional network.

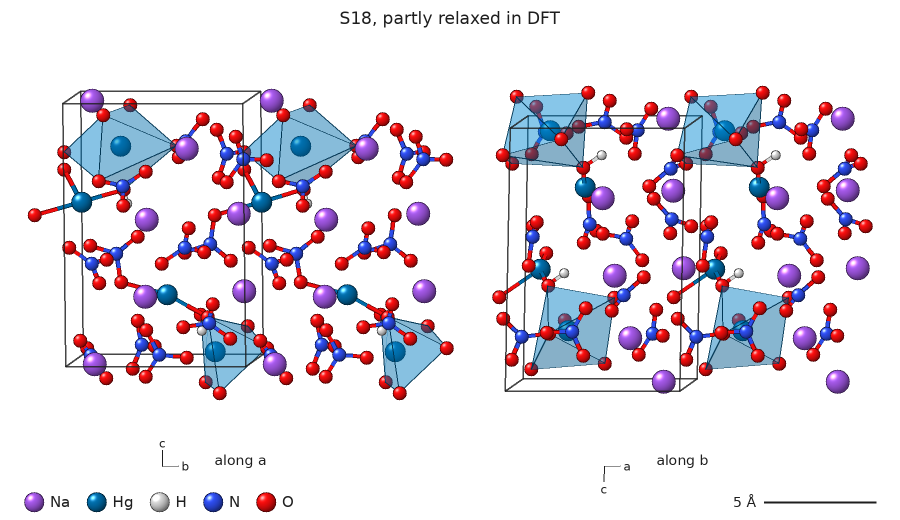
S18, partly relaxed in DFT, seen along a (left) and along b (right), with its conventional cell outlined. Polyhedra are drawn round Hg where four to nine neighbours enclose it, and the bonds of Na are left out.

Volume 12.06 Å³/atom. Energy +1.2 meV/atom above DFT's lowest, where the learned potential had +3.8 above its own lowest of these.
On the final k-mesh, 3×3×2, the largest force is 0.080 eV/Å.
The gap is 2.90 eV, and the smallest direct one 2.91 eV.
The valence top lies at k = (0.333, 0.333, 0.500) in the calculated cell's axes, and is 97% O p. Its inverse masses along x, y and z are 0.02, 0.02 and 0.02 per electron mass.
The conduction bottom lies at k = (0.000, 0.000, 0.000) in the calculated cell's axes, and is 41% Hg s, 34% O p, 12% O s, 5% N p and 5% Hg d. Its inverse masses along x, y and z are 0.09, 0.15 and 0.80 per electron mass.
The relaxation and the bands in r²SCAN+rVV10 took 11179 s on 60 CPU cores (Intel(R) Xeon(R) Processor).
In our DFT code, on that code's own k-mesh, r²SCAN without rVV10 gives a gap of 2.95 eV and the hybrid with 37.7% exact exchange 6.81 eV. That share is 1/ε∞, with ε∞ = 2.65 from r²SCAN's linear response for F1-1, since this one's own ε∞ wasn't calculated. Adding the shift gives 6.76 eV.
The density of states per eV and atom, smeared by 0.1 eV, against the energy in eV from the valence top. An orbital's share counts only what lies in the atoms' spheres. Energies with no states are left out. Columns: total, N p, O s, O p, Hg s, Hg d.
-8.0: 0.84 0.25 0.07 0.34 0.00 0.01
-7.8: 0.88 0.23 0.10 0.39 0.00 0.01
-7.6: 0.83 0.22 0.10 0.37 0.00 0.01
-7.4: 0.82 0.21 0.10 0.37 0.00 0.01
-7.2: 0.37 0.09 0.05 0.18 0.00 0.01
-7.0: 0.16 0.04 0.03 0.08 0.00 0.00
-6.8: 0.01 0.00 0.00 0.00 0.00 0.00
-6.6: 0.13 0.01 0.01 0.05 0.00 0.04
-6.4: 0.20 0.01 0.01 0.08 0.00 0.06
-6.2: 0.14 0.00 0.00 0.04 0.00 0.07
-6.0: 0.10 0.00 0.00 0.03 0.00 0.05
-5.8: 0.07 0.00 0.00 0.02 0.00 0.04
-5.6: 0.09 0.00 0.00 0.01 0.00 0.06
-5.4: 0.28 0.00 0.00 0.04 0.00 0.19
-5.2: 0.45 0.01 0.00 0.04 0.00 0.34
-5.0: 0.91 0.01 0.01 0.07 0.00 0.71
-4.8: 0.74 0.01 0.01 0.05 0.00 0.59
-4.6: 0.12 0.00 0.00 0.01 0.00 0.09
-4.4: 0.18 0.00 0.01 0.06 0.00 0.08
-4.2: 0.14 0.00 0.00 0.04 0.00 0.06
-4.0: 0.14 0.00 0.00 0.06 0.01 0.02
-3.8: 0.31 0.00 0.01 0.14 0.03 0.03
-3.6: 0.16 0.00 0.00 0.08 0.01 0.02
-3.4: 0.15 0.00 0.00 0.09 0.00 0.01
-3.2: 0.12 0.00 0.00 0.08 0.00 0.01
-3.0: 0.32 0.00 0.00 0.21 0.00 0.01
-2.8: 0.55 0.01 0.00 0.37 0.00 0.02
-2.6: 0.63 0.01 0.00 0.43 0.00 0.02
-2.4: 0.70 0.00 0.00 0.49 0.00 0.02
-2.2: 0.91 0.01 0.00 0.65 0.00 0.03
-2.0: 0.99 0.01 0.00 0.72 0.00 0.03
-1.8: 1.01 0.00 0.00 0.74 0.00 0.03
-1.6: 1.03 0.00 0.00 0.77 0.00 0.03
-1.4: 0.77 0.00 0.00 0.57 0.00 0.04
-1.2: 0.50 0.00 0.00 0.36 0.00 0.03
-1.0: 0.22 0.00 0.00 0.15 0.00 0.02
-0.8: 0.16 0.00 0.00 0.12 0.00 0.01
-0.6: 0.42 0.00 0.00 0.32 0.00 0.02
-0.4: 0.53 0.00 0.00 0.41 0.00 0.03
-0.2: 0.41 0.00 0.00 0.32 0.00 0.02
0.0: 0.28 0.00 0.00 0.23 0.00 0.01
0.2: 0.02 0.00 0.00 0.01 0.00 0.00
2.8: 0.05 0.00 0.00 0.01 0.01 0.00
3.0: 0.23 0.03 0.01 0.07 0.05 0.01
3.2: 0.08 0.02 0.00 0.03 0.01 0.00
3.4: 0.17 0.05 0.00 0.06 0.01 0.00
3.6: 0.25 0.07 0.00 0.09 0.02 0.00
3.8: 0.39 0.12 0.00 0.15 0.02 0.00
4.0: 0.45 0.14 0.00 0.18 0.01 0.00
4.2: 0.33 0.10 0.00 0.13 0.01 0.00
4.4: 0.38 0.10 0.00 0.15 0.03 0.00
4.6: 0.23 0.04 0.00 0.09 0.04 0.00
4.8: 0.02 0.00 0.00 0.01 0.00 0.00
7.0: 0.02 0.00 0.00 0.00 0.00 0.00
7.2: 0.11 0.00 0.01 0.01 0.00 0.00
7.4: 0.13 0.00 0.01 0.02 0.00 0.00
7.6: 0.15 0.00 0.01 0.02 0.00 0.00
7.8: 0.16 0.00 0.01 0.02 0.00 0.00
8.0: 0.22 0.01 0.02 0.03 0.00 0.00
8.2: 0.22 0.01 0.02 0.03 0.00 0.00
8.4: 0.22 0.01 0.02 0.03 0.00 0.00
8.6: 0.16 0.00 0.01 0.02 0.00 0.00
8.8: 0.23 0.00 0.02 0.04 0.00 0.00
9.0: 0.21 0.00 0.02 0.04 0.00 0.00
9.2: 0.20 0.00 0.01 0.04 0.00 0.00
9.4: 0.24 0.00 0.02 0.05 0.00 0.00
9.6: 0.28 0.01 0.02 0.06 0.00 0.00
9.8: 0.33 0.01 0.02 0.08 0.00 0.00
10.0: 0.37 0.01 0.02 0.09 0.00 0.00
10.2: 0.36 0.01 0.01 0.08 0.00 0.00
10.4: 0.38 0.01 0.01 0.07 0.00 0.00
10.6: 0.38 0.01 0.01 0.07 0.00 0.00
10.8: 0.36 0.01 0.01 0.07 0.00 0.00
11.0: 0.30 0.01 0.01 0.05 0.00 0.00
11.2: 0.27 0.01 0.01 0.04 0.00 0.00
11.4: 0.28 0.01 0.01 0.04 0.00 0.00
11.6: 0.29 0.01 0.01 0.04 0.00 0.00
11.8: 0.34 0.02 0.01 0.05 0.00 0.00
12.0: 0.31 0.02 0.01 0.05 0.00 0.00
12.2: 0.34 0.02 0.01 0.05 0.00 0.00
12.4: 0.36 0.03 0.01 0.05 0.00 0.00
12.6: 0.36 0.03 0.01 0.05 0.00 0.00
12.8: 0.39 0.04 0.01 0.05 0.00 0.00
13.0: 0.34 0.04 0.01 0.05 0.00 0.00
13.2: 0.36 0.04 0.01 0.05 0.00 0.00
13.4: 0.34 0.04 0.01 0.05 0.00 0.00
13.6: 0.36 0.05 0.01 0.05 0.00 0.00
13.8: 0.35 0.04 0.01 0.05 0.00 0.00

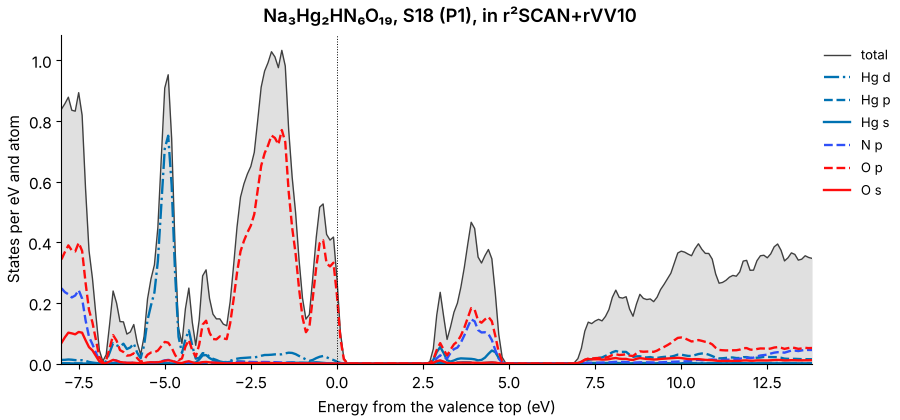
Density of states of S18, smeared by 0.1 eV. The gap on the k-mesh is 2.90 eV. The valence top has most weight on O p, and the conduction bottom on Hg s. No bands along a path were calculated for this cell of 62 atoms.

S2, an ordered state, has 62 atoms in the cell that was calculated.
Its relaxation, from the learned potential's structure, with the volume in Å³/atom, the pressure in GPa, the largest force in eV/Å and the energy in meV/atom above the last step's:
12.255 +0.61 0.369 +1.40
12.011 +1.05 0.379 +1.30
12.051 -0.21 0.379 +0.51
12.142 -0.73 0.293 +1.03
12.105 -0.11 0.250 +0.44
12.081 -0.03 0.177 +0.52
12.043 -0.05 0.126 +0.23
12.071 -0.20 0.737 +0.49
12.096 -0.14 0.191 +0.34
12.091 -0.10 0.130 +0.20
12.073 -0.13 0.136 +0.18
12.051 -0.10 0.086 +0.08
12.061 -0.12 0.156 +0.13
12.071 -0.07 0.107 +0.05
12.066 -0.12 0.091 +0.02
12.057 -0.12 0.071 +0.01
12.062 -0.10 0.032 0.00
Relaxed:
P1; a 7.848, b 8.084, c 11.791, α 90.3, β 91.5, γ 90.1
Na 0.819 0.140 0.001
Na 0.606 0.928 0.563
Na 0.675 0.649 0.814
Na 0.530 0.949 0.267
Na 0.952 0.451 0.558
Na 0.884 0.431 0.262
Hg 0.203 0.751 0.020
Hg 0.086 0.006 0.582
Hg 0.277 0.244 0.805
Hg 0.386 0.505 0.246
H 0.251 0.278 0.585
H 0.496 0.707 0.114
N 0.847 0.133 0.385
N 0.132 0.337 0.043
N 0.836 0.981 0.781
N 0.360 0.841 0.780
N 0.596 0.285 0.667
N 0.638 0.630 0.435
N 0.112 0.721 0.425
N 0.387 0.225 0.401
N 0.901 0.788 0.161
N 0.448 0.083 0.018
N 0.678 0.487 0.031
N 0.044 0.582 0.811
O 0.660 0.503 0.376
O 0.094 0.746 0.533
O 0.977 0.651 0.150
O 0.411 0.082 0.433
O 0.297 0.049 0.038
O 0.747 0.416 0.951
O 0.712 0.296 0.599
O 0.000 0.674 0.894
O 0.055 0.307 0.130
O 0.971 0.228 0.406
O 0.224 0.924 0.779
O 0.843 0.889 0.693
O 0.910 0.116 0.784
O 0.421 0.793 0.874
O 0.744 0.164 0.307
O 0.268 0.420 0.045
O 0.383 0.249 0.292
O 0.144 0.835 0.362
O 0.568 0.037 0.080
O 0.782 0.798 0.228
O 0.197 0.548 0.799
O 0.656 0.412 0.123
O 0.738 0.663 0.515
O 0.528 0.145 0.684
O 0.930 0.533 0.746
O 0.540 0.408 0.719
O 0.094 0.574 0.393
O 0.513 0.724 0.413
O 0.366 0.344 0.465
O 0.950 0.909 0.105
O 0.630 0.634 0.019
O 0.484 0.170 0.932
O 0.157 0.247 0.634
O 0.394 0.731 0.160
O 0.432 0.804 0.692
O 0.827 0.006 0.445
O 0.752 0.931 0.862
O 0.074 0.281 0.949
Na has 7 to 9 O at 2.30–2.76 Å; Hg has 2 to 6 O at 2.10–2.64 Å (uncounted ones from 2.56); H has 1 O at 0.98–1.00 Å; N has 3 O at 1.22–1.30 Å.
By those neighbours, the Na polyhedra share corners and edges with one another and form sheets; the Hg polyhedra share corners with one another and form isolated groups; no two H share an anion; no two N share an anion. All the bonds between cations and anions together form a three-dimensional network.

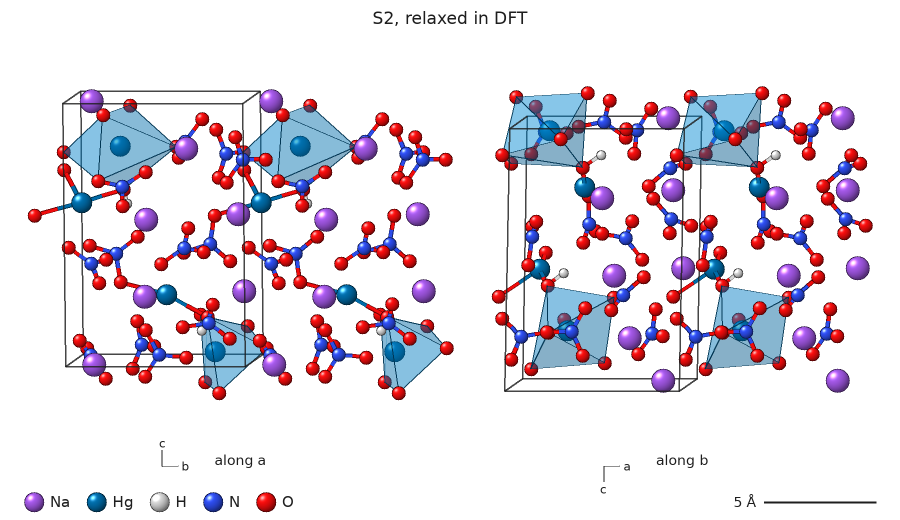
S2, relaxed in DFT, seen along a (left) and along b (right), with its conventional cell outlined. Polyhedra are drawn round Hg where four to nine neighbours enclose it, and the bonds of Na are left out.

Volume 12.06 Å³/atom. Energy +1.2 meV/atom above DFT's lowest, where the learned potential had +1.5 above its own lowest of these.
On the final k-mesh, 3×3×2, the largest force is 0.032 eV/Å.
The gap is 2.90 eV, and the smallest direct one 2.91 eV.
The valence top lies at k = (0.333, 0.333, 0.500) in the calculated cell's axes, and is 97% O p. Its inverse masses along x, y and z are 0.02, 0.01 and 0.01 per electron mass.
The conduction bottom lies at k = (0.000, 0.000, 0.000) in the calculated cell's axes, and is 41% Hg s, 33% O p, 12% O s, 5% N p and 5% Hg d. Its inverse masses along x, y and z are 0.09, 0.16 and 0.81 per electron mass.
The relaxation and the bands in r²SCAN+rVV10 took 88.87 CPU core-hours.
In our DFT code, on that code's own k-mesh, r²SCAN without rVV10 gives a gap of 2.95 eV and the hybrid with 37.7% exact exchange 6.81 eV. That share is 1/ε∞, with ε∞ = 2.65 from r²SCAN's linear response for F1-1, since this one's own ε∞ wasn't calculated. Adding the shift gives 6.76 eV.
The density of states per eV and atom, smeared by 0.1 eV, against the energy in eV from the valence top. An orbital's share counts only what lies in the atoms' spheres. Energies with no states are left out. Columns: total, N p, O s, O p, Hg s, Hg d.
-8.0: 0.84 0.25 0.07 0.34 0.00 0.01
-7.8: 0.87 0.23 0.10 0.39 0.00 0.01
-7.6: 0.84 0.23 0.10 0.37 0.00 0.01
-7.4: 0.83 0.22 0.10 0.38 0.00 0.01
-7.2: 0.37 0.09 0.05 0.17 0.00 0.01
-7.0: 0.16 0.04 0.03 0.08 0.00 0.00
-6.8: 0.01 0.00 0.00 0.00 0.00 0.00
-6.6: 0.13 0.01 0.01 0.05 0.00 0.04
-6.4: 0.20 0.01 0.01 0.07 0.00 0.06
-6.2: 0.14 0.00 0.00 0.04 0.00 0.07
-6.0: 0.11 0.00 0.00 0.03 0.00 0.06
-5.8: 0.07 0.00 0.00 0.02 0.00 0.03
-5.6: 0.09 0.00 0.00 0.01 0.00 0.06
-5.4: 0.27 0.00 0.00 0.04 0.00 0.19
-5.2: 0.45 0.01 0.00 0.04 0.00 0.34
-5.0: 0.91 0.01 0.01 0.07 0.00 0.71
-4.8: 0.75 0.01 0.01 0.05 0.00 0.60
-4.6: 0.12 0.00 0.00 0.01 0.00 0.09
-4.4: 0.18 0.00 0.01 0.06 0.00 0.08
-4.2: 0.14 0.00 0.00 0.04 0.00 0.06
-4.0: 0.14 0.00 0.00 0.06 0.01 0.02
-3.8: 0.31 0.00 0.01 0.14 0.03 0.03
-3.6: 0.17 0.00 0.00 0.08 0.01 0.02
-3.4: 0.14 0.00 0.00 0.09 0.00 0.01
-3.2: 0.13 0.00 0.00 0.08 0.00 0.01
-3.0: 0.32 0.00 0.00 0.21 0.00 0.01
-2.8: 0.54 0.01 0.00 0.37 0.00 0.02
-2.6: 0.63 0.01 0.00 0.43 0.00 0.02
-2.4: 0.69 0.00 0.00 0.49 0.00 0.02
-2.2: 0.91 0.01 0.00 0.65 0.00 0.03
-2.0: 1.00 0.01 0.00 0.72 0.00 0.03
-1.8: 1.02 0.00 0.00 0.75 0.00 0.03
-1.6: 1.03 0.00 0.00 0.77 0.00 0.03
-1.4: 0.77 0.00 0.00 0.56 0.00 0.04
-1.2: 0.50 0.00 0.00 0.37 0.00 0.03
-1.0: 0.22 0.00 0.00 0.15 0.00 0.02
-0.8: 0.15 0.00 0.00 0.11 0.00 0.01
-0.6: 0.42 0.00 0.00 0.32 0.00 0.02
-0.4: 0.53 0.00 0.00 0.41 0.00 0.02
-0.2: 0.42 0.00 0.00 0.33 0.00 0.02
0.0: 0.28 0.00 0.00 0.22 0.00 0.01
0.2: 0.02 0.00 0.00 0.01 0.00 0.00
2.8: 0.05 0.00 0.00 0.01 0.01 0.00
3.0: 0.24 0.03 0.01 0.07 0.06 0.01
3.2: 0.08 0.02 0.00 0.03 0.01 0.00
3.4: 0.16 0.05 0.00 0.06 0.01 0.00
3.6: 0.25 0.07 0.00 0.09 0.02 0.00
3.8: 0.39 0.12 0.00 0.15 0.02 0.00
4.0: 0.46 0.14 0.00 0.18 0.01 0.00
4.2: 0.34 0.11 0.00 0.14 0.01 0.00
4.4: 0.37 0.10 0.00 0.15 0.03 0.00
4.6: 0.23 0.04 0.00 0.09 0.04 0.00
4.8: 0.02 0.00 0.00 0.01 0.00 0.00

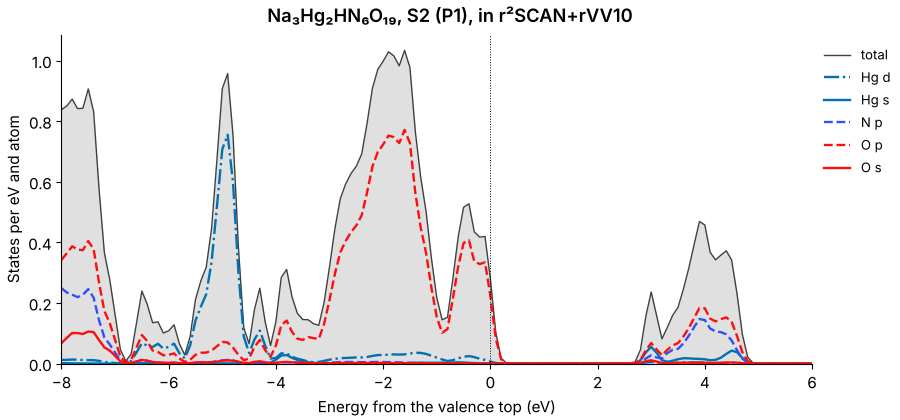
Density of states of S2, smeared by 0.1 eV. The gap on the k-mesh is 2.90 eV. The valence top has most weight on O p, and the conduction bottom on Hg s. No bands along a path were calculated for this cell of 62 atoms.

S22, an ordered state of polymorph S2, has 62 atoms in the cell that was calculated.
Its relaxation, from the learned potential's structure, with the volume in Å³/atom, the pressure in GPa, the largest force in eV/Å and the energy in meV/atom above the last step's:
12.483 +0.55 0.383 +3.30
12.235 +1.01 0.388 +3.15
12.248 -0.17 0.291 +2.33
12.334 -0.86 0.688 +2.54
12.299 -0.18 0.160 +1.93
12.278 -0.16 0.363 +1.78
12.244 -0.23 0.692 +1.54
12.256 -0.28 0.259 +1.62
12.257 -0.19 0.349 +1.17
12.254 -0.40 0.446 +1.29
12.227 -0.26 0.569 +0.79
12.196 -0.18 1.008 +1.37
12.196 -0.40 0.677 +0.88
12.185 -0.02 0.576 +0.78
12.184 -0.41 0.722 +0.72
12.189 +0.07 1.450 +1.50
12.173 -0.33 1.402 +1.09
12.206 -0.02 0.305 +0.61
12.171 -0.47 0.821 +0.61
12.161 -0.03 0.311 +0.62
12.150 -0.24 0.738 +0.53
12.149 -0.15 0.417 +0.42
12.162 -0.25 0.477 +0.56
12.175 +0.05 0.374 +0.54
12.157 -0.23 0.442 +0.39
12.179 -0.04 0.460 +0.48
12.165 -0.06 0.229 +0.25
12.148 -0.11 0.324 +0.28
12.154 -0.13 0.359 +0.18
12.152 -0.20 0.411 +0.26
12.148 -0.10 0.289 +0.17
12.137 -0.12 0.271 +0.14
12.150 -0.04 0.248 +0.15
12.152 -0.24 0.239 +0.10
12.152 -0.25 0.240 +0.10
11.910 +0.21 0.276 +0.63
12.142 -0.20 0.156 +0.15
12.134 -0.01 0.055 +0.02
12.143 -0.07 0.051 +0.02
12.140 -0.10 0.017 0.00
Relaxed:
P1; a 7.832, b 8.052, c 11.939, α 91.0, β 91.0, γ 90.7
Na 0.595 0.948 0.568
Na 0.656 0.655 0.808
Na 0.520 0.955 0.274
Na 0.930 0.448 0.567
Na 0.268 0.254 0.808
Na 0.875 0.437 0.271
Hg 0.205 0.749 0.024
Hg 0.097 0.019 0.580
Hg 0.813 0.142 0.005
Hg 0.378 0.511 0.253
H 0.231 0.294 0.588
H 0.495 0.709 0.121
N 0.833 0.137 0.383
N 0.129 0.329 0.058
N 0.823 0.990 0.784
N 0.346 0.853 0.789
N 0.577 0.287 0.673
N 0.626 0.641 0.442
N 0.100 0.729 0.430
N 0.381 0.238 0.407
N 0.900 0.789 0.166
N 0.450 0.086 0.033
N 0.675 0.493 0.030
N 0.037 0.587 0.820
O 0.652 0.517 0.380
O 0.082 0.763 0.537
O 0.974 0.651 0.157
O 0.407 0.095 0.438
O 0.309 0.048 0.071
O 0.741 0.420 0.948
O 0.690 0.287 0.601
O 0.994 0.678 0.905
O 0.056 0.306 0.147
O 0.957 0.234 0.406
O 0.214 0.938 0.792
O 0.827 0.905 0.695
O 0.891 0.130 0.791
O 0.410 0.800 0.880
O 0.732 0.171 0.305
O 0.262 0.414 0.051
O 0.373 0.257 0.298
O 0.138 0.839 0.366
O 0.583 0.039 0.089
O 0.776 0.804 0.227
O 0.185 0.539 0.812
O 0.658 0.418 0.121
O 0.719 0.671 0.525
O 0.504 0.152 0.697
O 0.922 0.552 0.751
O 0.532 0.417 0.722
O 0.077 0.581 0.403
O 0.502 0.735 0.419
O 0.363 0.358 0.469
O 0.961 0.910 0.112
O 0.628 0.639 0.019
O 0.469 0.163 0.946
O 0.135 0.256 0.632
O 0.391 0.731 0.165
O 0.417 0.815 0.700
O 0.811 0.008 0.439
O 0.748 0.930 0.867
O 0.068 0.263 0.968
Na has 6 to 8 O at 2.29–2.79 Å (uncounted ones from 2.81); Hg has 2 or 6 O at 2.02–2.63 Å (uncounted ones from 2.60); H has 1 O at 0.97–0.99 Å; N has 3 O at 1.22–1.31 Å.
By those neighbours, the Na polyhedra share corners and edges with one another and form sheets; the Hg polyhedra share corners with one another and form isolated groups; no two H share an anion; no two N share an anion. All the bonds between cations and anions together form a three-dimensional network.

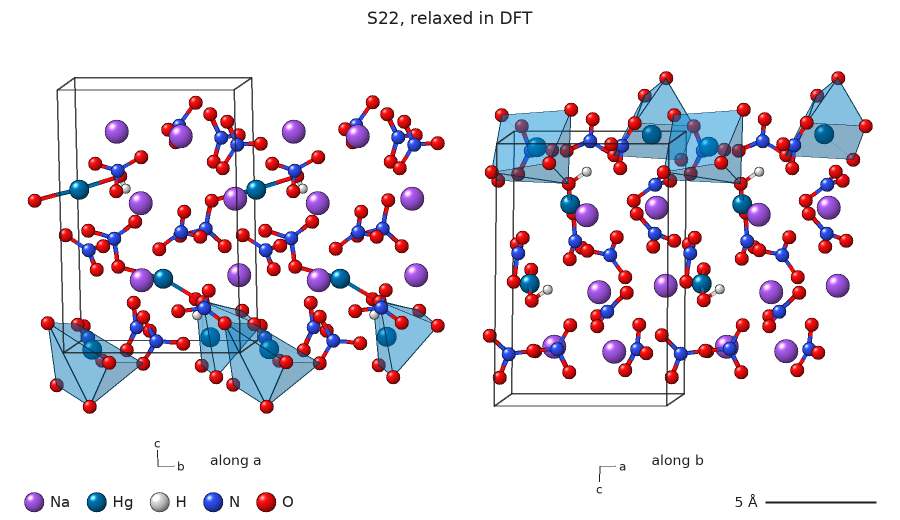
S22, relaxed in DFT, seen along a (left) and along b (right), with its conventional cell outlined. Polyhedra are drawn round Hg where four to nine neighbours enclose it, and the bonds of Na are left out.

Volume 12.14 Å³/atom. Energy +3.5 meV/atom above DFT's lowest, where the learned potential had +4.6 above its own lowest of these.
On the final k-mesh, 3×3×2, the largest force is 0.016 eV/Å.
The gap is 2.57 eV, and direct to within 0.005 eV.
The valence top lies at k = (0.333, 0.000, 0.500) in the calculated cell's axes, and is 99% O p. Its inverse masses along x, y and z are 0.00, 0.03 and 0.00 per electron mass.
The conduction bottom lies at k = (0.000, 0.000, 0.000) in the calculated cell's axes, and is 40% Hg s, 34% O p, 11% O s, 7% N p and 5% Hg d. Its inverse masses along x, y and z are 0.41, 0.34 and 0.39 per electron mass.
The relaxation and the bands in r²SCAN+rVV10 took 1942 s on 60 CPU cores (Intel(R) Xeon(R) Processor), not counting earlier runs of it.
In our DFT code, on that code's own k-mesh, r²SCAN without rVV10 gives a gap of 2.61 eV and the hybrid with 37.7% exact exchange 6.50 eV. That share is 1/ε∞, with ε∞ = 2.65 from r²SCAN's linear response for F1-1, since this one's own ε∞ wasn't calculated. Adding the shift gives 6.45 eV.
The density of states per eV and atom, smeared by 0.1 eV, against the energy in eV from the valence top. An orbital's share counts only what lies in the atoms' spheres. Energies with no states are left out. Columns: total, N p, O s, O p, Hg d.
-8.0: 0.79 0.22 0.08 0.34 0.01
-7.8: 0.81 0.21 0.10 0.37 0.01
-7.6: 0.62 0.16 0.08 0.28 0.01
-7.4: 0.27 0.07 0.04 0.13 0.00
-7.2: 0.23 0.05 0.03 0.11 0.00
-7.0: 0.21 0.03 0.02 0.09 0.04
-6.8: 0.04 0.00 0.00 0.01 0.01
-6.6: 0.21 0.01 0.01 0.06 0.09
-6.4: 0.10 0.00 0.00 0.03 0.04
-6.0: 0.07 0.00 0.00 0.01 0.05
-5.8: 0.23 0.00 0.00 0.04 0.15
-5.6: 0.40 0.01 0.00 0.04 0.29
-5.4: 0.66 0.01 0.01 0.06 0.51
-5.2: 0.76 0.01 0.01 0.07 0.58
-5.0: 0.55 0.01 0.01 0.04 0.43
-4.8: 0.14 0.00 0.00 0.02 0.09
-4.6: 0.13 0.00 0.00 0.05 0.05
-4.4: 0.22 0.00 0.01 0.10 0.04
-4.2: 0.24 0.00 0.00 0.10 0.03
-4.0: 0.16 0.00 0.00 0.07 0.02
-3.8: 0.18 0.00 0.00 0.09 0.01
-3.6: 0.17 0.00 0.00 0.10 0.01
-3.4: 0.16 0.00 0.00 0.10 0.01
-3.2: 0.30 0.00 0.00 0.20 0.01
-3.0: 0.51 0.00 0.00 0.35 0.02
-2.8: 0.70 0.01 0.00 0.49 0.02
-2.6: 0.76 0.00 0.00 0.54 0.02
-2.4: 0.93 0.01 0.00 0.67 0.03
-2.2: 1.02 0.00 0.00 0.74 0.03
-2.0: 1.02 0.00 0.00 0.76 0.03
-1.8: 0.87 0.00 0.00 0.65 0.03
-1.6: 0.55 0.00 0.00 0.41 0.02
-1.4: 0.48 0.00 0.00 0.35 0.02
-1.2: 0.29 0.00 0.00 0.21 0.01
-1.0: 0.37 0.00 0.00 0.27 0.02
-0.8: 0.46 0.00 0.00 0.34 0.02
-0.6: 0.44 0.00 0.00 0.34 0.02
-0.4: 0.39 0.00 0.00 0.30 0.02
-0.2: 0.10 0.00 0.00 0.08 0.00
0.0: 0.13 0.00 0.00 0.10 0.00
0.2: 0.02 0.00 0.00 0.01 0.00
2.4: 0.01 0.00 0.00 0.00 0.00
2.6: 0.10 0.01 0.01 0.03 0.00
2.8: 0.05 0.01 0.00 0.01 0.00
3.0: 0.10 0.02 0.00 0.03 0.00
3.2: 0.36 0.09 0.01 0.13 0.01
3.4: 0.25 0.07 0.00 0.09 0.00
3.6: 0.37 0.12 0.00 0.15 0.00
3.8: 0.48 0.15 0.00 0.19 0.00
4.0: 0.35 0.10 0.00 0.14 0.00
4.2: 0.27 0.05 0.00 0.10 0.01
4.4: 0.17 0.03 0.00 0.07 0.00
4.6: 0.06 0.01 0.00 0.02 0.00
6.8: 0.04 0.00 0.00 0.00 0.00
7.0: 0.13 0.00 0.01 0.02 0.00
7.2: 0.15 0.00 0.02 0.02 0.00
7.4: 0.18 0.00 0.02 0.02 0.00
7.6: 0.18 0.00 0.01 0.02 0.00
7.8: 0.20 0.01 0.01 0.03 0.00
8.0: 0.18 0.00 0.01 0.03 0.00
8.2: 0.17 0.00 0.01 0.03 0.00
8.4: 0.23 0.01 0.02 0.04 0.00
8.6: 0.26 0.01 0.02 0.04 0.00
8.8: 0.21 0.00 0.01 0.04 0.00
9.0: 0.23 0.00 0.01 0.05 0.00
9.2: 0.29 0.01 0.02 0.06 0.00
9.4: 0.29 0.01 0.02 0.07 0.00
9.6: 0.31 0.01 0.02 0.08 0.00
9.8: 0.35 0.01 0.02 0.08 0.00
10.0: 0.31 0.01 0.01 0.07 0.00
10.2: 0.33 0.01 0.01 0.07 0.00
10.4: 0.33 0.01 0.01 0.06 0.00
10.6: 0.35 0.01 0.01 0.06 0.00
10.8: 0.32 0.01 0.01 0.05 0.00
11.0: 0.28 0.01 0.01 0.04 0.00
11.2: 0.27 0.01 0.01 0.04 0.00
11.4: 0.29 0.02 0.01 0.04 0.00
11.6: 0.32 0.02 0.01 0.05 0.00
11.8: 0.29 0.02 0.01 0.04 0.00
12.0: 0.36 0.03 0.01 0.05 0.00
12.2: 0.35 0.03 0.01 0.05 0.00
12.4: 0.37 0.03 0.01 0.05 0.00
12.6: 0.32 0.03 0.01 0.05 0.00
12.8: 0.40 0.04 0.01 0.06 0.00
13.0: 0.37 0.04 0.01 0.05 0.00
13.2: 0.40 0.05 0.01 0.06 0.00
13.4: 0.38 0.04 0.01 0.06 0.00

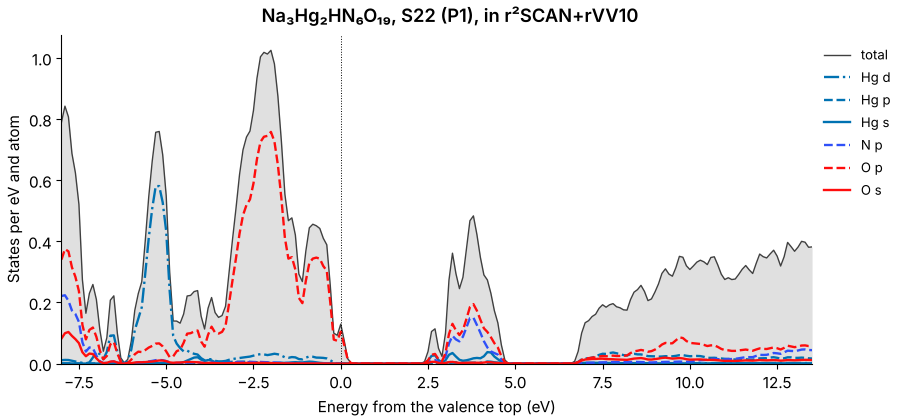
Density of states of S22, smeared by 0.1 eV. The gap on the k-mesh is 2.57 eV. The valence top has most weight on O p, and the conduction bottom on Hg s. No bands along a path were calculated for this cell of 62 atoms.

S243, an ordered state, has 62 atoms in the cell that was calculated.
Relaxed:
P1; a 6.761, b 10.148, c 12.630, α 111.2, β 96.9, γ 98.0
Na 0.411 0.093 0.266
Na 0.869 0.497 0.605
Na 0.107 0.907 0.421
Na 0.688 0.674 0.160
Na 0.849 0.635 0.893
Na 0.607 0.784 0.566
Hg 0.362 0.309 0.742
Hg 0.244 0.063 0.977
Hg 0.753 0.093 0.025
Hg 0.234 0.487 0.312
H 0.484 0.908 0.043
H 0.969 0.193 0.910
N 0.822 0.311 0.796
N 0.349 0.603 0.905
N 0.054 0.538 0.105
N 0.496 0.366 0.150
N 0.847 0.335 0.333
N 0.427 0.392 0.482
N 0.054 0.192 0.537
N 0.407 0.003 0.760
N 0.974 0.903 0.149
N 0.534 0.885 0.344
N 0.113 0.725 0.537
N 0.872 0.827 0.777
O 0.498 0.013 0.072
O 0.001 0.186 0.985
O 0.398 0.710 0.996
O 0.680 0.261 0.835
O 0.360 0.287 0.175
O 0.208 0.497 0.074
O 0.468 0.509 0.463
O 0.942 0.450 0.414
O 0.455 0.930 0.817
O 0.937 0.107 0.449
O 0.447 0.976 0.406
O 0.086 0.014 0.152
O 0.757 0.705 0.723
O 0.147 0.680 0.614
O 0.521 0.389 0.571
O 0.918 0.290 0.242
O 0.455 0.986 0.666
O 0.190 0.139 0.584
O 0.012 0.856 0.226
O 0.614 0.801 0.379
O 0.951 0.764 0.516
O 0.990 0.842 0.869
O 0.917 0.556 0.039
O 0.557 0.317 0.058
O 0.185 0.569 0.839
O 0.988 0.271 0.804
O 0.823 0.839 0.070
O 0.543 0.878 0.243
O 0.794 0.400 0.751
O 0.484 0.521 0.880
O 0.026 0.565 0.210
O 0.561 0.492 0.221
O 0.053 0.321 0.584
O 0.302 0.100 0.803
O 0.689 0.270 0.345
O 0.297 0.290 0.411
O 0.247 0.734 0.475
O 0.869 0.926 0.744
Na has 6 or 7 O at 2.25–2.77 Å (uncounted ones from 2.84); Hg has 2 to 7 O at 2.01–2.62 Å (uncounted ones from 2.64); H has 1 O at 0.97–0.98 Å; N has 3 O at 1.22–1.32 Å.
By those neighbours, the Na polyhedra share corners and edges with one another and form sheets; the Hg polyhedra share corners with one another and form isolated groups and chains; no two H share an anion; no two N share an anion. All the bonds between cations and anions together form a three-dimensional network.
Volume 12.68 Å³/atom. Energy +17.1 meV/atom above DFT's lowest, where the learned potential had +14.5 above its own lowest of these.
On the final k-mesh, 4×3×2, the largest force is 0.026 eV/Å.
The gap is 2.89 eV, and the smallest direct one 2.92 eV.
The valence top lies at k = (0.500, 0.333, 0.500) in the calculated cell's axes, and is 100% O p. Its inverse masses along x, y and z are 0.05, 0.00 and 0.02 per electron mass.
The conduction bottom lies at k = (0.000, 0.000, 0.000) in the calculated cell's axes, and is 40% Hg s, 33% O p, 11% O s, 6% Hg d and 6% N p. Its inverse masses along x, y and z are 0.65, 0.32 and 0.50 per electron mass.
The relaxation and the bands in r²SCAN+rVV10 took 2475 s on 60 CPU cores (Intel(R) Xeon(R) Processor), not counting earlier runs of it.
In our DFT code, on that code's own k-mesh, r²SCAN without rVV10 gives a gap of 2.95 eV and the hybrid with 37.7% exact exchange 6.85 eV. That share is 1/ε∞, with ε∞ = 2.65 from r²SCAN's linear response for F1-1, since this one's own ε∞ wasn't calculated. Adding the shift gives 6.80 eV.

S25, an ordered state of polymorph S15, has 62 atoms in the cell that was calculated.
Relaxed:
P1; a 7.930, b 8.173, c 11.604, α 91.1, β 92.2, γ 90.4
Na 0.606 0.935 0.558
Na 0.671 0.663 0.795
Na 0.505 0.941 0.268
Na 0.947 0.455 0.555
Na 0.866 0.434 0.264
Na 0.371 0.508 0.277
Hg 0.213 0.727 0.025
Hg 0.097 0.013 0.570
Hg 0.810 0.141 0.021
Hg 0.278 0.247 0.798
H 0.245 0.287 0.575
H 0.492 0.699 0.113
N 0.840 0.133 0.381
N 0.121 0.333 0.060
N 0.843 0.993 0.785
N 0.361 0.855 0.768
N 0.600 0.288 0.669
N 0.630 0.630 0.438
N 0.100 0.724 0.418
N 0.375 0.207 0.396
N 0.880 0.784 0.156
N 0.426 0.094 0.019
N 0.671 0.477 0.020
N 0.055 0.595 0.813
O 0.648 0.504 0.377
O 0.085 0.754 0.528
O 0.948 0.646 0.146
O 0.396 0.071 0.444
O 0.281 0.053 0.035
O 0.753 0.399 0.945
O 0.716 0.299 0.601
O 0.015 0.689 0.899
O 0.021 0.278 0.135
O 0.959 0.232 0.404
O 0.223 0.934 0.769
O 0.838 0.896 0.699
O 0.917 0.125 0.784
O 0.433 0.823 0.862
O 0.739 0.158 0.300
O 0.248 0.410 0.092
O 0.380 0.216 0.289
O 0.128 0.834 0.352
O 0.547 0.045 0.082
O 0.757 0.803 0.216
O 0.204 0.555 0.803
O 0.645 0.414 0.115
O 0.732 0.665 0.519
O 0.539 0.148 0.689
O 0.939 0.550 0.746
O 0.539 0.412 0.718
O 0.084 0.577 0.388
O 0.506 0.723 0.417
O 0.348 0.334 0.455
O 0.947 0.902 0.104
O 0.620 0.616 0.996
O 0.464 0.190 0.938
O 0.156 0.255 0.628
O 0.392 0.729 0.155
O 0.420 0.809 0.676
O 0.826 0.007 0.441
O 0.767 0.948 0.874
O 0.083 0.305 0.956
Na has 7 or 8 O at 2.28–2.86 Å (uncounted ones from 2.94); Hg has 2 to 6 O at 2.02–2.68 Å (uncounted ones from 2.57); H has 1 O at 0.98–0.99 Å; N has 3 O at 1.22–1.30 Å.
By those neighbours, the Na polyhedra share corners and edges with one another and form sheets; the Hg polyhedra share corners with one another and form isolated groups; no two H share an anion; no two N share an anion. All the bonds between cations and anions together form a three-dimensional network.
Volume 12.12 Å³/atom. Energy +5.3 meV/atom above DFT's lowest, where the learned potential had +4.8 above its own lowest of these.
On the final k-mesh, 3×3×2, the largest force is 0.037 eV/Å.
The gap is 2.92 eV, and the smallest direct one 2.93 eV.
The valence top lies at k = (0.000, 0.000, 0.500) in the calculated cell's axes, and is 93% O p and 7% Hg d. Its inverse masses along x, y and z are 0.04, 0.06 and 0.03 per electron mass.
The conduction bottom lies at k = (0.000, 0.000, 0.000) in the calculated cell's axes, and is 36% O p, 36% Hg s, 10% N p, 10% O s and 4% Hg d. Its inverse masses along x, y and z are 0.37, 0.02 and 0.38 per electron mass.
The relaxation and the bands in r²SCAN+rVV10 took 2712 s on 60 CPU cores (Intel(R) Xeon(R) Processor).
In our DFT code, on that code's own k-mesh, r²SCAN without rVV10 gives a gap of 2.97 eV and the hybrid with 37.7% exact exchange 6.69 eV. That share is 1/ε∞, with ε∞ = 2.65 from r²SCAN's linear response for F1-1, since this one's own ε∞ wasn't calculated. Adding the shift gives 6.65 eV.

S35, an ordered state, has 62 atoms in the cell that was calculated.
Relaxed:
P1; a 7.989, b 8.072, c 11.725, α 91.0, β 90.5, γ 91.5
Na 0.868 0.195 0.993
Na 0.058 0.392 0.439
Na 0.073 0.441 0.738
Na 0.553 0.057 0.441
Na 0.760 0.762 0.174
Na 0.558 0.132 0.741
Hg 0.245 0.782 0.972
Hg 0.967 0.891 0.430
Hg 0.357 0.336 0.209
Hg 0.494 0.653 0.732
H 0.692 0.754 0.411
H 0.328 0.502 0.880
N 0.864 0.162 0.624
N 0.658 0.856 0.926
N 0.017 0.158 0.217
N 0.164 0.644 0.229
N 0.706 0.424 0.316
N 0.377 0.365 0.552
N 0.260 0.898 0.578
N 0.808 0.613 0.633
N 0.221 0.093 0.840
N 0.930 0.551 0.994
N 0.528 0.311 0.988
N 0.402 0.956 0.183
O 0.507 0.343 0.610
O 0.224 0.915 0.470
O 0.350 0.005 0.855
O 0.922 0.584 0.565
O 0.962 0.705 0.979
O 0.587 0.257 0.079
O 0.688 0.284 0.354
O 0.311 0.994 0.099
O 0.676 0.898 0.824
O 0.758 0.051 0.595
O 0.081 0.771 0.227
O 0.073 0.151 0.317
O 0.898 0.071 0.183
O 0.220 0.583 0.136
O 0.840 0.249 0.711
O 0.584 0.720 0.947
O 0.821 0.592 0.736
O 0.153 0.860 0.646
O 0.997 0.444 0.932
O 0.233 0.210 0.774
O 0.464 0.820 0.191
O 0.612 0.309 0.899
O 0.342 0.272 0.468
O 0.843 0.499 0.318
O 0.426 0.065 0.261
O 0.581 0.499 0.273
O 0.412 0.921 0.603
O 0.281 0.481 0.577
O 0.669 0.668 0.592
O 0.090 0.057 0.892
O 0.382 0.368 0.989
O 0.833 0.511 0.070
O 0.731 0.852 0.371
O 0.289 0.594 0.833
O 0.198 0.573 0.320
O 0.993 0.184 0.565
O 0.086 0.259 0.149
O 0.710 0.946 0.006
Na has 6 to 9 O at 2.31–2.85 Å (uncounted ones from 2.86); Hg has 2 to 7 O at 2.02–2.65 Å (uncounted ones from 2.63); H has 1 O at 0.97–0.99 Å; N has 3 O at 1.22–1.30 Å.
By those neighbours, the Na polyhedra share corners and edges with one another and form a three-dimensional network; the Hg polyhedra share corners with one another and form isolated groups; no two H share an anion; no two N share an anion. All the bonds between cations and anions together form a three-dimensional network.
Volume 12.19 Å³/atom. Energy +6.0 meV/atom above DFT's lowest, where the learned potential had +5.6 above its own lowest of these.
On the final k-mesh, 3×3×2, the largest force is 0.019 eV/Å.
The gap is 2.87 eV, and direct to within 0.005 eV.
The valence top lies at k = (0.333, 0.000, 0.500) in the calculated cell's axes, and is 96% O p. Its inverse masses along x, y and z are 0.01, 0.01 and 0.01 per electron mass.
The conduction bottom lies at k = (0.000, 0.000, 0.000) in the calculated cell's axes, and is 42% Hg s, 34% O p, 10% O s, 7% N p and 3% Hg d. Its inverse masses along x, y and z are 0.17, 0.45 and 0.63 per electron mass.
The relaxation and the bands in r²SCAN+rVV10 took 91.53 CPU core-hours.
In our DFT code, on that code's own k-mesh, r²SCAN without rVV10 gives a gap of 2.92 eV and the hybrid with 37.7% exact exchange 6.73 eV. That share is 1/ε∞, with ε∞ = 2.65 from r²SCAN's linear response for F1-1, since this one's own ε∞ wasn't calculated. Adding the shift gives 6.68 eV.

S358, an ordered state, has 62 atoms in the cell that was calculated.
Relaxed:
P1; a 6.344, b 7.813, c 17.386, α 89.1, β 87.7, γ 66.1
Na 0.950 0.873 0.243
Na 0.496 0.782 0.743
Na 0.341 0.580 0.003
Na 0.172 0.366 0.767
Na 0.212 0.290 0.267
Na 0.594 0.074 0.503
Hg 0.922 0.437 0.513
Hg 0.745 0.931 0.012
Hg 0.347 0.723 0.512
Hg 0.033 0.217 0.013
H 0.112 0.917 0.936
H 0.701 0.737 0.436
N 0.991 0.529 0.114
N 0.553 0.942 0.337
N 0.905 0.210 0.366
N 0.400 0.868 0.114
N 0.940 0.788 0.614
N 0.170 0.712 0.836
N 0.614 0.258 0.127
N 0.238 0.607 0.365
N 0.191 0.126 0.614
N 0.518 0.049 0.866
N 0.786 0.446 0.866
N 0.544 0.397 0.627
O 0.906 0.943 0.587
O 0.121 0.625 0.890
O 0.521 0.711 0.088
O 0.953 0.140 0.300
O 0.456 0.076 0.798
O 0.334 0.969 0.630
O 0.205 0.580 0.298
O 0.781 0.115 0.147
O 0.977 0.686 0.130
O 0.530 0.007 0.270
O 0.569 0.540 0.647
O 0.764 0.516 0.800
O 0.967 0.299 0.877
O 0.591 0.348 0.556
O 0.418 0.028 0.391
O 0.040 0.482 0.041
O 0.613 0.306 0.055
O 0.308 0.476 0.413
O 0.195 0.173 0.541
O 0.453 0.178 0.914
O 0.941 0.356 0.377
O 0.428 0.012 0.083
O 0.185 0.866 0.849
O 0.113 0.642 0.584
O 0.476 0.304 0.671
O 0.643 0.515 0.919
O 0.651 0.884 0.885
O 0.052 0.235 0.659
O 0.829 0.141 0.419
O 0.253 0.900 0.166
O 0.962 0.419 0.159
O 0.721 0.788 0.348
O 0.209 0.649 0.770
O 0.825 0.758 0.665
O 0.200 0.772 0.386
O 0.453 0.352 0.170
O 0.685 0.717 0.493
O 0.076 0.937 0.993
Na has 6 or 7 O at 2.24–2.62 Å; Hg has 3 or 4 O at 2.13–2.55 Å; H has 1 O at 1.01 Å; N has 3 O at 1.21–1.32 Å.
By those neighbours, the Na polyhedra share corners with one another and form isolated groups and sheets; the Hg polyhedra share corners with one another and form isolated groups; no two H share an anion; no two N share an anion. All the bonds between cations and anions together form a three-dimensional network.
Volume 12.70 Å³/atom. Energy +20.4 meV/atom above DFT's lowest, where the learned potential had +16.9 above its own lowest of these.
On the final k-mesh, 4×3×2, the largest force is 0.023 eV/Å.
The gap is 2.70 eV, and direct.
The valence top lies at k = (0.000, 0.000, 0.000) in the calculated cell's axes, and is 95% O p and 4% Hg d. Its inverse masses along x, y and z are 0.05, 0.07 and 0.03 per electron mass.
The conduction bottom lies at k = (0.000, 0.000, 0.000) in the calculated cell's axes, and is 40% Hg s, 35% O p, 12% O s, 5% Hg d and 4% N p. Its inverse masses along x, y and z are 0.60, 0.69 and 0.33 per electron mass.
The relaxation and the bands in r²SCAN+rVV10 took 73.52 CPU core-hours.
In our DFT code, on that code's own k-mesh, r²SCAN without rVV10 gives a gap of 2.75 eV and the hybrid with 37.7% exact exchange 6.51 eV. That share is 1/ε∞, with ε∞ = 2.65 from r²SCAN's linear response for F1-1, since this one's own ε∞ wasn't calculated. Adding the shift gives 6.46 eV.

S4, an ordered state, has 62 atoms in the cell that was calculated.
Its relaxation, from the learned potential's structure, with the volume in Å³/atom, the pressure in GPa, the largest force in eV/Å and the energy in meV/atom above the last step's:
12.207 +0.57 0.351 +1.27
11.964 +0.99 0.355 +1.18
11.987 -0.19 0.431 +0.47
12.097 -0.60 0.214 +0.68
12.072 -0.15 0.109 +0.19
12.016 -0.04 0.107 +0.19
12.007 -0.10 0.050 +0.05
12.008 -0.17 0.168 +0.06
12.025 -0.12 0.029 0.00
Relaxed:
P21; a 7.791, b 8.122, c 11.785, α 90.0, β 91.0, γ 90.0
Na 2a 0.071 0.153 0.096
Na 2a 0.778 0.958 0.360
Na 2a 0.864 0.939 0.651
Hg 2a 0.456 0.759 0.111
Hg 2a 0.363 0.006 0.664
H 2a 0.250 0.213 0.791
N 2a 0.103 0.142 0.474
N 2a 0.388 0.347 0.126
N 2a 0.070 0.993 0.880
N 2a 0.847 0.298 0.751
N 2a 0.371 0.733 0.503
N 2a 0.702 0.088 0.107
O 2a 0.913 0.514 0.467
O 2a 0.373 0.756 0.613
O 2a 0.225 0.659 0.235
O 2a 0.652 0.088 0.527
O 2a 0.548 0.054 0.124
O 2a 0.996 0.424 0.038
O 2a 0.965 0.310 0.684
O 2a 0.256 0.671 0.980
O 2a 0.309 0.319 0.214
O 2a 0.229 0.237 0.492
O 2a 0.090 0.915 0.788
O 2a 0.115 0.141 0.888
O 2a 0.476 0.930 0.873
O 2a 0.997 0.174 0.397
O 2a 0.392 0.848 0.438
O 2a 0.818 0.043 0.173
O 2a 0.793 0.419 0.807
O 2a 0.354 0.233 0.745
O 2a 0.670 0.790 0.967
Na has 7 or 8 O at 2.32–2.71 Å; Hg has 2 or 6 O at 2.08–2.54 Å (uncounted ones from 2.63); H has 1 O at 0.99 Å; N has 3 O at 1.21–1.31 Å.
By those neighbours, the Na polyhedra share corners and edges with one another and form sheets; the Hg polyhedra share corners with one another and form isolated groups; no two H share an anion; no two N share an anion. All the bonds between cations and anions together form a three-dimensional network.

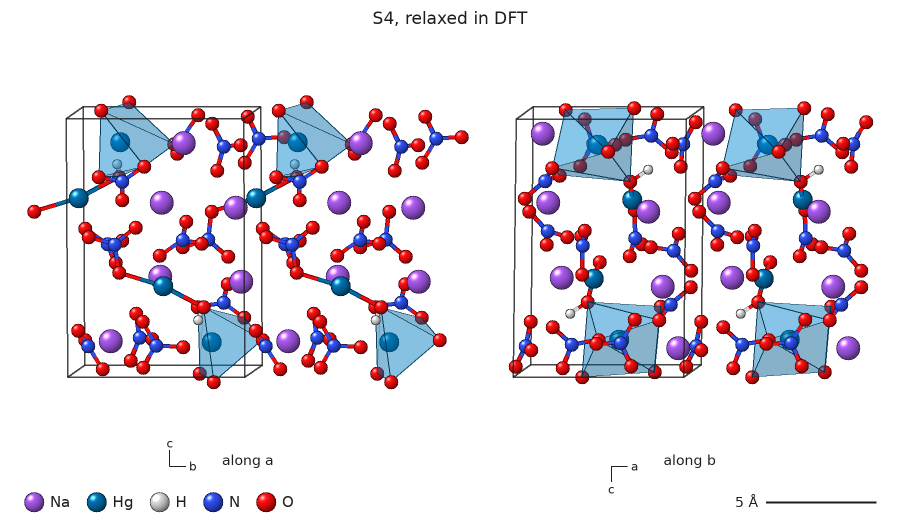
S4, relaxed in DFT, seen along a (left) and along b (right), with its conventional cell outlined. Polyhedra are drawn round Hg where four to nine neighbours enclose it, and the bonds of Na are left out.

Volume 12.03 Å³/atom. Energy +1.3 meV/atom above DFT's lowest, where the learned potential had +2.1 above its own lowest of these.
On the final k-mesh, 3×3×2, the largest force is 0.028 eV/Å.
The gap is 2.98 eV, and the smallest direct one 3.00 eV.
The valence top lies at k = (0.333, 0.000, 0.500) in the calculated cell's axes, and is 97% O p. Its inverse masses along x, y and z are 0.02, 0.07 and 0.08 per electron mass.
The conduction bottom lies at k = (0.000, 0.000, 0.000) in the calculated cell's axes, and is 41% Hg s, 34% O p, 12% O s, 5% Hg d and 4% N p. Its inverse masses along x, y and z are 0.06, 0.12 and 0.76 per electron mass.
The relaxation and the bands in r²SCAN+rVV10 took 3442 s on 60 CPU cores (Intel(R) Xeon(R) Processor).
In our DFT code, on that code's own k-mesh, r²SCAN without rVV10 gives a gap of 3.03 eV and the hybrid with 37.7% exact exchange 6.84 eV. That share is 1/ε∞, with ε∞ = 2.65 from r²SCAN's linear response for F1-1, since this one's own ε∞ wasn't calculated. Adding the shift gives 6.80 eV.
The density of states per eV and atom, smeared by 0.1 eV, against the energy in eV from the valence top. An orbital's share counts only what lies in the atoms' spheres. Energies with no states are left out. Columns: total, N p, O s, O p, Hg s, Hg d.
-8.0: 0.86 0.25 0.08 0.36 0.00 0.01
-7.8: 0.94 0.25 0.11 0.41 0.00 0.01
-7.6: 0.91 0.24 0.11 0.41 0.00 0.01
-7.4: 0.93 0.25 0.11 0.42 0.00 0.01
-7.2: 0.36 0.09 0.05 0.17 0.00 0.00
-7.0: 0.19 0.04 0.03 0.09 0.00 0.00
-6.8: 0.02 0.00 0.00 0.01 0.00 0.00
-6.6: 0.01 0.00 0.00 0.01 0.00 0.01
-6.4: 0.24 0.01 0.01 0.08 0.00 0.08
-6.2: 0.16 0.00 0.01 0.05 0.00 0.07
-6.0: 0.22 0.01 0.01 0.06 0.00 0.11
-5.8: 0.01 0.00 0.00 0.00 0.00 0.01
-5.6: 0.06 0.00 0.00 0.01 0.00 0.04
-5.4: 0.26 0.00 0.00 0.04 0.00 0.18
-5.2: 0.41 0.00 0.00 0.04 0.00 0.30
-5.0: 0.82 0.01 0.01 0.06 0.00 0.65
-4.8: 0.80 0.01 0.01 0.06 0.00 0.63
-4.6: 0.22 0.00 0.00 0.02 0.00 0.17
-4.4: 0.04 0.00 0.00 0.01 0.00 0.02
-4.2: 0.25 0.00 0.01 0.08 0.00 0.10
-4.0: 0.08 0.00 0.00 0.03 0.00 0.02
-3.8: 0.28 0.00 0.01 0.13 0.03 0.03
-3.6: 0.30 0.01 0.01 0.14 0.03 0.03
-3.4: 0.09 0.00 0.00 0.05 0.00 0.01
-3.2: 0.23 0.00 0.00 0.15 0.00 0.01
-3.0: 0.13 0.00 0.00 0.08 0.00 0.00
-2.8: 0.49 0.00 0.00 0.33 0.00 0.02
-2.6: 0.64 0.01 0.00 0.44 0.00 0.02
-2.4: 0.68 0.00 0.00 0.48 0.00 0.02
-2.2: 0.94 0.01 0.00 0.67 0.00 0.03
-2.0: 0.95 0.01 0.00 0.69 0.00 0.03
-1.8: 0.99 0.00 0.00 0.73 0.00 0.03
-1.6: 1.06 0.00 0.00 0.79 0.00 0.03
-1.4: 0.82 0.00 0.00 0.61 0.00 0.03
-1.2: 0.53 0.00 0.00 0.38 0.00 0.03
-1.0: 0.29 0.00 0.00 0.21 0.00 0.02
-0.8: 0.21 0.00 0.00 0.15 0.01 0.01
-0.6: 0.27 0.00 0.00 0.20 0.00 0.01
-0.4: 0.49 0.00 0.00 0.38 0.00 0.02
-0.2: 0.58 0.00 0.00 0.46 0.00 0.03
0.0: 0.31 0.00 0.00 0.25 0.00 0.01
0.2: 0.02 0.00 0.00 0.01 0.00 0.00
2.8: 0.01 0.00 0.00 0.00 0.00 0.00
3.0: 0.22 0.02 0.01 0.06 0.05 0.00
3.2: 0.10 0.01 0.00 0.03 0.02 0.00
3.4: 0.14 0.04 0.00 0.05 0.01 0.00
3.6: 0.23 0.07 0.00 0.08 0.01 0.00
3.8: 0.29 0.09 0.00 0.11 0.01 0.00
4.0: 0.47 0.15 0.00 0.18 0.01 0.00
4.2: 0.43 0.13 0.00 0.18 0.01 0.00
4.4: 0.35 0.09 0.00 0.14 0.03 0.00
4.6: 0.29 0.05 0.00 0.11 0.05 0.00
4.8: 0.06 0.01 0.00 0.02 0.01 0.00
7.0: 0.01 0.00 0.00 0.00 0.00 0.00
7.2: 0.08 0.00 0.01 0.01 0.00 0.00
7.4: 0.15 0.00 0.02 0.02 0.00 0.00
7.6: 0.14 0.00 0.01 0.02 0.00 0.00
7.8: 0.16 0.00 0.01 0.02 0.00 0.00
8.0: 0.18 0.00 0.01 0.02 0.00 0.00
8.2: 0.24 0.01 0.02 0.03 0.00 0.00
8.4: 0.22 0.01 0.01 0.03 0.00 0.00
8.6: 0.15 0.00 0.01 0.02 0.00 0.00
8.8: 0.20 0.00 0.02 0.04 0.00 0.00
9.0: 0.22 0.00 0.02 0.04 0.00 0.00
9.2: 0.20 0.00 0.01 0.04 0.00 0.00
9.4: 0.26 0.00 0.02 0.05 0.00 0.00
9.6: 0.27 0.01 0.02 0.06 0.00 0.00
9.8: 0.29 0.01 0.02 0.07 0.00 0.00
10.0: 0.38 0.01 0.02 0.09 0.00 0.00
10.2: 0.37 0.01 0.02 0.08 0.00 0.00
10.4: 0.36 0.01 0.01 0.07 0.00 0.00
10.6: 0.40 0.01 0.01 0.08 0.00 0.00
10.8: 0.33 0.01 0.01 0.07 0.00 0.00
11.0: 0.31 0.01 0.01 0.06 0.00 0.00
11.2: 0.22 0.01 0.01 0.04 0.00 0.00
11.4: 0.24 0.01 0.01 0.04 0.00 0.00
11.6: 0.30 0.02 0.01 0.04 0.00 0.00
11.8: 0.31 0.02 0.01 0.05 0.00 0.00
12.0: 0.33 0.02 0.01 0.05 0.00 0.00
12.2: 0.31 0.02 0.01 0.04 0.00 0.00
12.4: 0.40 0.03 0.01 0.06 0.00 0.00
12.6: 0.35 0.03 0.01 0.05 0.00 0.00
12.8: 0.38 0.04 0.01 0.05 0.00 0.00
13.0: 0.40 0.04 0.01 0.06 0.00 0.00
13.2: 0.35 0.04 0.01 0.05 0.00 0.00
13.4: 0.36 0.04 0.01 0.05 0.00 0.00
13.6: 0.34 0.04 0.01 0.05 0.00 0.00
13.8: 0.37 0.05 0.01 0.05 0.00 0.00

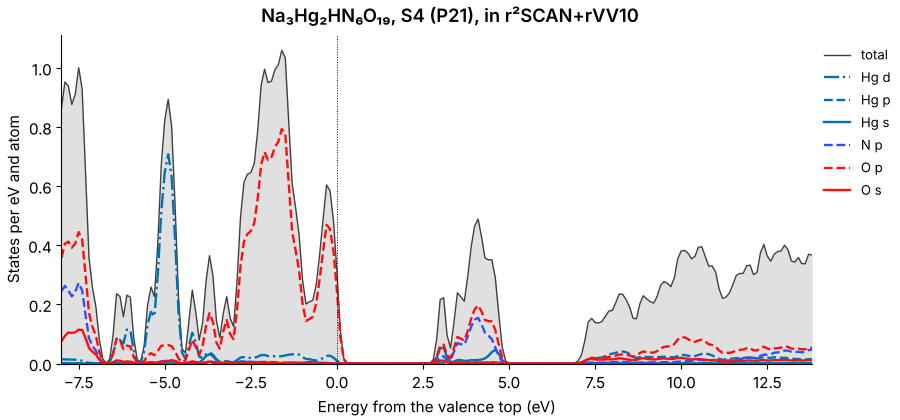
Density of states of S4, smeared by 0.1 eV. The gap on the k-mesh is 2.98 eV. The valence top has most weight on O p, and the conduction bottom on Hg s. No bands along a path were calculated for this cell of 62 atoms.

S46, an ordered state, has 62 atoms in the cell that was calculated.
Relaxed:
P1; a 7.973, b 8.143, c 11.786, α 91.7, β 91.2, γ 91.4
Na 0.877 0.196 0.994
Na 0.065 0.388 0.446
Na 0.075 0.435 0.741
Na 0.550 0.054 0.436
Na 0.771 0.773 0.164
Na 0.562 0.132 0.742
Hg 0.257 0.775 0.967
Hg 0.969 0.892 0.432
Hg 0.361 0.334 0.209
Hg 0.503 0.653 0.731
H 0.695 0.756 0.406
H 0.337 0.501 0.879
N 0.863 0.162 0.626
N 0.672 0.855 0.917
N 0.018 0.158 0.221
N 0.164 0.631 0.236
N 0.683 0.433 0.304
N 0.382 0.363 0.565
N 0.264 0.897 0.580
N 0.814 0.614 0.627
N 0.230 0.095 0.840
N 0.938 0.548 0.996
N 0.531 0.309 0.990
N 0.391 0.944 0.175
O 0.517 0.353 0.621
O 0.227 0.914 0.473
O 0.359 0.008 0.857
O 0.931 0.590 0.562
O 0.969 0.700 0.982
O 0.584 0.247 0.079
O 0.601 0.304 0.330
O 0.282 0.976 0.098
O 0.682 0.895 0.815
O 0.754 0.057 0.592
O 0.076 0.753 0.236
O 0.074 0.153 0.321
O 0.897 0.072 0.186
O 0.221 0.574 0.144
O 0.844 0.239 0.717
O 0.604 0.718 0.940
O 0.824 0.585 0.729
O 0.156 0.865 0.648
O 0.003 0.442 0.933
O 0.245 0.211 0.775
O 0.472 0.819 0.169
O 0.617 0.308 0.903
O 0.341 0.256 0.491
O 0.832 0.452 0.334
O 0.407 0.046 0.256
O 0.609 0.538 0.248
O 0.417 0.915 0.605
O 0.287 0.482 0.583
O 0.676 0.671 0.587
O 0.097 0.060 0.888
O 0.388 0.373 0.990
O 0.843 0.507 0.072
O 0.734 0.853 0.368
O 0.297 0.592 0.833
O 0.202 0.561 0.327
O 0.991 0.188 0.568
O 0.088 0.256 0.153
O 0.728 0.947 0.995
Na has 6 to 8 O at 2.28–2.75 Å (uncounted ones from 2.84); Hg has 2 to 8 O at 2.02–2.65 Å (uncounted ones from 2.56); H has 1 O at 0.97–0.99 Å; N has 3 O at 1.22–1.30 Å.
By those neighbours, the Na polyhedra share corners and edges with one another and form a three-dimensional network; the Hg polyhedra share corners with one another and form isolated groups; no two H share an anion; no two N share an anion. All the bonds between cations and anions together form a three-dimensional network.
Volume 12.33 Å³/atom. Energy +7.4 meV/atom above DFT's lowest, where the learned potential had +6.1 above its own lowest of these.
On the final k-mesh, 3×3×2, the largest force is 0.040 eV/Å.
The gap is 2.87 eV, and the smallest direct one 2.89 eV.
The valence top lies at k = (0.333, 0.333, 0.500) in the calculated cell's axes, and is 95% O p and 4% Hg d. Its inverse masses along x, y and z are 0.01, 0.03 and 0.00 per electron mass.
The conduction bottom lies at k = (0.000, 0.000, 0.000) in the calculated cell's axes, and is 42% Hg s, 34% O p, 11% O s, 6% N p and 4% Hg d. Its inverse masses along x, y and z are 0.26, 0.35 and 0.69 per electron mass.
The relaxation and the bands in r²SCAN+rVV10 took 163.6 CPU core-hours.
In our DFT code, on that code's own k-mesh, r²SCAN without rVV10 gives a gap of 2.92 eV and the hybrid with 37.7% exact exchange 6.72 eV. That share is 1/ε∞, with ε∞ = 2.65 from r²SCAN's linear response for F1-1, since this one's own ε∞ wasn't calculated. Adding the shift gives 6.68 eV.

S67, an ordered state, has 62 atoms in the cell that was calculated.
Relaxed:
P1; a 7.761, b 7.924, c 12.220, α 89.8, β 86.0, γ 89.4
Na 0.247 0.265 0.974
Na 0.598 0.065 0.432
Na 0.650 0.335 0.185
Na 0.239 0.757 0.193
Na 0.873 0.554 0.738
Na 0.328 0.493 0.726
Hg 0.086 0.980 0.429
Hg 0.844 0.860 0.988
Hg 0.465 0.046 0.749
Hg 0.920 0.552 0.422
H 0.220 0.689 0.432
H 0.552 0.294 0.852
N 0.833 0.883 0.633
N 0.159 0.666 0.920
N 0.846 0.984 0.221
N 0.347 0.149 0.226
N 0.575 0.709 0.344
N 0.620 0.386 0.557
N 0.099 0.274 0.570
N 0.375 0.797 0.593
N 0.953 0.226 0.841
N 0.464 0.922 0.992
N 0.696 0.514 0.987
N 0.035 0.406 0.186
O 0.645 0.504 0.620
O 0.084 0.244 0.467
O 0.038 0.360 0.845
O 0.383 0.930 0.540
O 0.324 0.964 0.957
O 0.731 0.579 0.076
O 0.682 0.748 0.416
O 0.018 0.337 0.097
O 0.096 0.706 0.833
O 0.750 0.851 0.721
O 0.214 0.058 0.236
O 0.840 0.056 0.313
O 0.926 0.849 0.206
O 0.401 0.199 0.133
O 0.794 0.007 0.576
O 0.294 0.582 0.923
O 0.408 0.799 0.695
O 0.133 0.161 0.633
O 0.602 0.975 0.937
O 0.827 0.220 0.785
O 0.171 0.473 0.210
O 0.710 0.602 0.900
O 0.734 0.346 0.480
O 0.485 0.826 0.310
O 0.904 0.407 0.257
O 0.561 0.562 0.315
O 0.078 0.425 0.599
O 0.487 0.300 0.566
O 0.337 0.661 0.555
O 0.004 0.100 0.894
O 0.647 0.366 0.985
O 0.478 0.835 0.074
O 0.131 0.725 0.384
O 0.447 0.278 0.815
O 0.423 0.190 0.308
O 0.959 0.789 0.602
O 0.769 0.052 0.145
O 0.082 0.711 0.012
Na has 5 to 8 O at 2.24–2.73 Å (uncounted ones from 2.70); Hg has 2 to 6 O at 2.01–2.60 Å (uncounted ones from 2.57); H has 1 O at 0.98 Å; N has 3 O at 1.22–1.30 Å.
By those neighbours, the Na polyhedra share corners and edges with one another and form isolated groups; the Hg polyhedra share corners with one another and form isolated groups; no two H share an anion; no two N share an anion. All the bonds between cations and anions together form a three-dimensional network.
Volume 12.09 Å³/atom. Energy +7.3 meV/atom above DFT's lowest, where the learned potential had +7.4 above its own lowest of these.
On the final k-mesh, 3×3×2, the largest force is 0.035 eV/Å.
The gap is 2.77 eV, and the smallest direct one 2.79 eV.
The valence top lies at k = (-0.333, 0.333, 0.500) in the calculated cell's axes, and is 95% O p and 4% Hg d. Its inverse masses along x, y and z are 0.01, 0.04 and 0.02 per electron mass.
The conduction bottom lies at k = (0.333, 0.000, 0.000) in the calculated cell's axes, and is 40% O p, 28% Hg s, 18% N p, 7% O s and 4% Hg d. Its inverse masses along x, y and z are 0.05, 0.70 and 0.08 per electron mass.
The relaxation and the bands in r²SCAN+rVV10 took 98.65 CPU core-hours.
In our DFT code, on that code's own k-mesh, r²SCAN without rVV10 gives a gap of 2.80 eV and the hybrid with 37.7% exact exchange 6.64 eV. That share is 1/ε∞, with ε∞ = 2.65 from r²SCAN's linear response for F1-1, since this one's own ε∞ wasn't calculated. Adding the shift gives 6.62 eV.

S8, an ordered state, has 62 atoms in the cell that was calculated.
Its relaxation, from the learned potential's structure, with the volume in Å³/atom, the pressure in GPa, the largest force in eV/Å and the energy in meV/atom above the last step's:
12.296 +0.60 0.337 +1.60
12.051 +1.01 0.351 +1.31
12.046 -0.21 0.398 +0.47
12.080 -0.62 0.410 +1.08
12.093 -0.05 0.164 +0.34
12.064 -0.03 0.224 +0.34
12.040 -0.13 0.180 +0.16
12.039 -0.12 0.313 +0.22
12.053 -0.04 0.189 +0.11
12.057 -0.09 0.149 +0.11
12.036 -0.12 0.102 +0.06
12.032 -0.11 0.103 +0.06
12.051 -0.07 0.068 +0.04
12.043 -0.09 0.083 +0.05
12.029 -0.10 0.080 +0.02
12.031 -0.11 0.101 +0.03
12.037 -0.07 0.050 +0.01
12.040 -0.11 0.056 +0.02
12.026 -0.09 0.049 0.00
12.024 -0.08 0.087 0.00
12.034 -0.08 0.031 0.00
Relaxed:
P1; a 7.889, b 8.130, c 11.640, α 89.3, β 88.3, γ 89.1
Na 0.820 0.855 0.986
Na 0.609 0.066 0.436
Na 0.680 0.341 0.187
Na 0.543 0.072 0.735
Na 0.949 0.550 0.440
Na 0.870 0.562 0.736
Hg 0.210 0.253 0.981
Hg 0.085 0.982 0.419
Hg 0.275 0.750 0.194
Hg 0.355 0.487 0.733
H 0.260 0.714 0.422
H 0.496 0.318 0.886
N 0.842 0.867 0.615
N 0.130 0.668 0.946
N 0.844 0.010 0.217
N 0.359 0.154 0.225
N 0.596 0.716 0.333
N 0.637 0.369 0.557
N 0.105 0.269 0.571
N 0.372 0.805 0.630
N 0.906 0.219 0.837
N 0.446 0.921 0.983
N 0.676 0.517 0.969
N 0.046 0.414 0.186
O 0.653 0.495 0.616
O 0.088 0.243 0.463
O 0.983 0.354 0.852
O 0.400 0.913 0.557
O 0.296 0.960 0.965
O 0.751 0.583 0.048
O 0.711 0.709 0.402
O 0.002 0.318 0.106
O 0.046 0.701 0.861
O 0.962 0.767 0.593
O 0.225 0.071 0.224
O 0.843 0.107 0.303
O 0.922 0.877 0.222
O 0.427 0.198 0.132
O 0.738 0.838 0.695
O 0.265 0.585 0.940
O 0.381 0.827 0.734
O 0.141 0.158 0.638
O 0.566 0.975 0.924
O 0.789 0.217 0.769
O 0.198 0.450 0.194
O 0.650 0.592 0.876
O 0.739 0.336 0.477
O 0.527 0.854 0.311
O 0.933 0.466 0.252
O 0.541 0.590 0.285
O 0.085 0.416 0.602
O 0.515 0.273 0.579
O 0.331 0.661 0.594
O 0.953 0.094 0.892
O 0.625 0.372 0.983
O 0.481 0.821 0.065
O 0.166 0.740 0.372
O 0.397 0.284 0.840
O 0.423 0.192 0.317
O 0.829 0.997 0.556
O 0.765 0.054 0.131
O 0.077 0.720 0.043
Na has 6 to 9 O at 2.28–2.77 Å (uncounted ones from 2.82); Hg has 2 to 6 O at 2.08–2.66 Å (uncounted ones from 2.59); H has 1 O at 0.97–1.00 Å; N has 3 O at 1.22–1.30 Å.
By those neighbours, the Na polyhedra share corners and edges with one another and form sheets; the Hg polyhedra share corners with one another and form isolated groups; no two H share an anion; no two N share an anion. All the bonds between cations and anions together form a three-dimensional network.

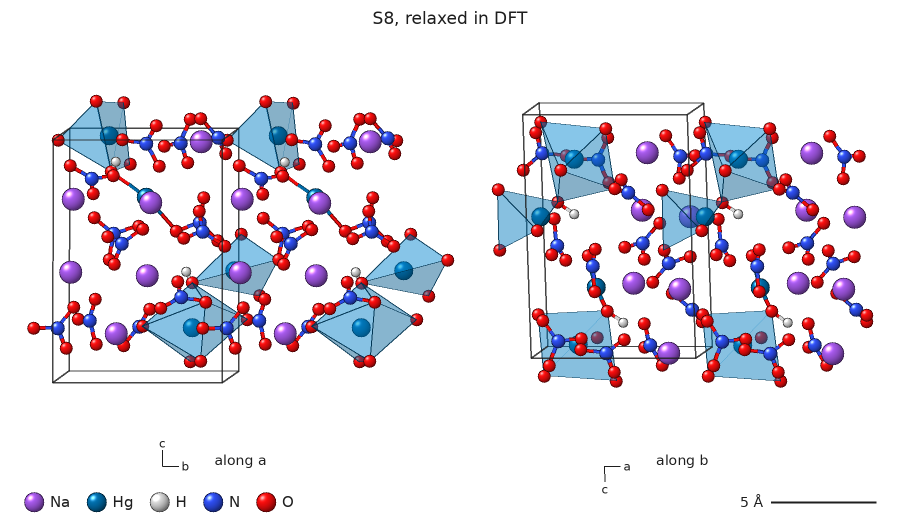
S8, relaxed in DFT, seen along a (left) and along b (right), with its conventional cell outlined. Polyhedra are drawn round Hg where four to nine neighbours enclose it, and the bonds of Na are left out.

Volume 12.03 Å³/atom. Energy +2.4 meV/atom above DFT's lowest, where the learned potential had +2.7 above its own lowest of these.
On the final k-mesh, 3×3×2, the largest force is 0.030 eV/Å.
The gap is 2.90 eV, and the smallest direct one 2.92 eV.
The valence top lies at k = (0.333, 0.333, 0.500) in the calculated cell's axes, and is 97% O p. Its inverse masses along x, y and z are 0.02, 0.02 and 0.04 per electron mass.
The conduction bottom lies at k = (0.000, 0.000, 0.000) in the calculated cell's axes, and is 42% Hg s, 33% O p, 12% O s, 4% Hg d and 4% N p. Its inverse masses along x, y and z are 0.17, 0.23 and 0.88 per electron mass.
The relaxation and the bands in r²SCAN+rVV10 took 86.88 CPU core-hours.
In our DFT code, on that code's own k-mesh, r²SCAN without rVV10 gives a gap of 2.95 eV and the hybrid with 37.7% exact exchange 6.80 eV. That share is 1/ε∞, with ε∞ = 2.65 from r²SCAN's linear response for F1-1, since this one's own ε∞ wasn't calculated. Adding the shift gives 6.75 eV.
The density of states per eV and atom, smeared by 0.1 eV, against the energy in eV from the valence top. An orbital's share counts only what lies in the atoms' spheres. Energies with no states are left out. Columns: total, N p, O s, O p, Hg s, Hg d.
-8.0: 0.87 0.25 0.08 0.36 0.00 0.02
-7.8: 0.87 0.22 0.10 0.38 0.00 0.01
-7.6: 0.84 0.22 0.10 0.38 0.00 0.01
-7.4: 0.88 0.23 0.10 0.39 0.00 0.01
-7.2: 0.34 0.08 0.05 0.16 0.00 0.00
-7.0: 0.22 0.05 0.04 0.11 0.00 0.00
-6.8: 0.05 0.01 0.00 0.02 0.00 0.01
-6.6: 0.21 0.01 0.01 0.08 0.00 0.05
-6.4: 0.10 0.01 0.01 0.04 0.00 0.03
-6.2: 0.13 0.00 0.00 0.04 0.00 0.06
-6.0: 0.09 0.00 0.00 0.02 0.00 0.05
-5.8: 0.09 0.00 0.00 0.02 0.00 0.05
-5.6: 0.07 0.00 0.00 0.01 0.00 0.04
-5.4: 0.26 0.00 0.00 0.04 0.00 0.18
-5.2: 0.47 0.01 0.01 0.05 0.00 0.35
-5.0: 0.87 0.01 0.01 0.07 0.00 0.68
-4.8: 0.78 0.01 0.01 0.06 0.00 0.62
-4.6: 0.14 0.00 0.00 0.01 0.00 0.11
-4.4: 0.18 0.00 0.01 0.06 0.00 0.08
-4.2: 0.13 0.00 0.00 0.04 0.00 0.06
-4.0: 0.17 0.00 0.00 0.07 0.02 0.02
-3.8: 0.27 0.00 0.00 0.12 0.02 0.03
-3.6: 0.15 0.00 0.00 0.07 0.01 0.01
-3.4: 0.10 0.00 0.00 0.06 0.00 0.01
-3.2: 0.18 0.00 0.00 0.11 0.00 0.01
-3.0: 0.31 0.00 0.00 0.20 0.00 0.01
-2.8: 0.48 0.00 0.00 0.32 0.00 0.02
-2.6: 0.58 0.01 0.00 0.40 0.00 0.02
-2.4: 0.76 0.01 0.00 0.54 0.00 0.02
-2.2: 0.84 0.01 0.00 0.60 0.00 0.03
-2.0: 1.01 0.01 0.00 0.73 0.00 0.03
-1.8: 1.04 0.00 0.00 0.77 0.00 0.03
-1.6: 1.01 0.00 0.00 0.75 0.00 0.03
-1.4: 0.81 0.00 0.00 0.60 0.00 0.04
-1.2: 0.51 0.00 0.00 0.37 0.00 0.03
-1.0: 0.23 0.00 0.00 0.16 0.00 0.02
-0.8: 0.19 0.00 0.00 0.14 0.00 0.01
-0.6: 0.39 0.00 0.00 0.30 0.00 0.02
-0.4: 0.51 0.00 0.00 0.40 0.00 0.02
-0.2: 0.39 0.00 0.00 0.31 0.00 0.02
0.0: 0.35 0.00 0.00 0.28 0.00 0.01
0.2: 0.03 0.00 0.00 0.02 0.00 0.00
2.8: 0.03 0.00 0.00 0.01 0.01 0.00
3.0: 0.22 0.02 0.01 0.06 0.05 0.01
3.2: 0.08 0.01 0.00 0.02 0.02 0.00
3.4: 0.17 0.05 0.00 0.06 0.01 0.00
3.6: 0.25 0.07 0.00 0.09 0.02 0.00
3.8: 0.37 0.11 0.00 0.14 0.01 0.00
4.0: 0.46 0.14 0.00 0.18 0.02 0.00
4.2: 0.33 0.10 0.00 0.13 0.01 0.00
4.4: 0.36 0.10 0.00 0.15 0.03 0.00
4.6: 0.28 0.06 0.00 0.11 0.04 0.00
4.8: 0.03 0.00 0.00 0.01 0.01 0.00

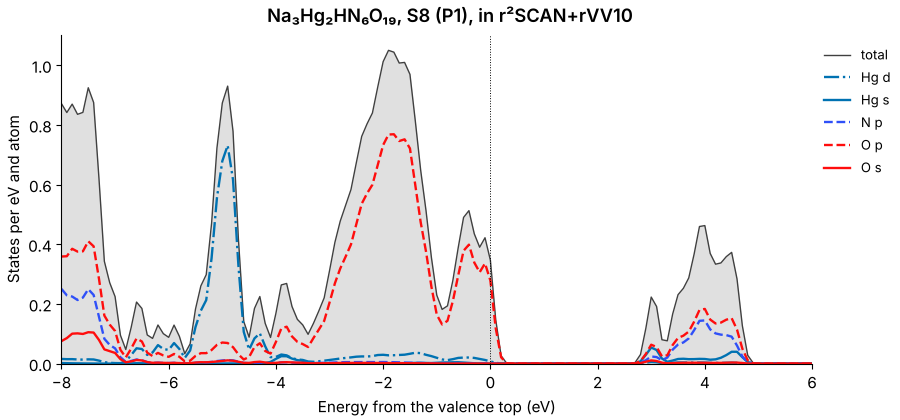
Density of states of S8, smeared by 0.1 eV. The gap on the k-mesh is 2.90 eV. The valence top has most weight on O p, and the conduction bottom on Hg s. No bands along a path were calculated for this cell of 62 atoms.

S80, an ordered state, has 62 atoms in the cell that was calculated.
Relaxed:
P1; a 7.996, b 8.103, c 11.741, α 90.9, β 91.8, γ 91.1
Na 0.610 0.957 0.562
Na 0.651 0.653 0.798
Na 0.560 0.935 0.260
Na 0.921 0.430 0.572
Na 0.249 0.239 0.809
Na 0.871 0.445 0.267
Hg 0.223 0.738 0.014
Hg 0.130 0.040 0.551
Hg 0.820 0.136 0.001
Hg 0.355 0.526 0.270
H 0.236 0.321 0.583
H 0.499 0.680 0.115
N 0.834 0.136 0.371
N 0.139 0.321 0.077
N 0.848 0.002 0.770
N 0.353 0.847 0.765
N 0.567 0.282 0.668
N 0.638 0.638 0.443
N 0.104 0.701 0.470
N 0.390 0.207 0.357
N 0.919 0.775 0.161
N 0.464 0.078 0.014
N 0.682 0.485 0.021
N 0.033 0.591 0.822
O 0.653 0.511 0.381
O 0.093 0.686 0.573
O 0.999 0.642 0.151
O 0.418 0.091 0.422
O 0.325 0.033 0.045
O 0.757 0.419 0.941
O 0.684 0.275 0.599
O 0.005 0.703 0.899
O 0.075 0.300 0.170
O 0.946 0.238 0.406
O 0.227 0.934 0.764
O 0.864 0.944 0.672
O 0.929 0.128 0.804
O 0.413 0.794 0.859
O 0.748 0.168 0.283
O 0.270 0.404 0.066
O 0.410 0.198 0.254
O 0.138 0.844 0.428
O 0.594 0.020 0.068
O 0.792 0.777 0.218
O 0.170 0.525 0.821
O 0.667 0.412 0.114
O 0.736 0.668 0.524
O 0.488 0.151 0.689
O 0.917 0.557 0.753
O 0.526 0.415 0.713
O 0.084 0.583 0.402
O 0.521 0.736 0.420
O 0.336 0.344 0.401
O 0.974 0.901 0.112
O 0.622 0.625 0.007
O 0.484 0.174 0.935
O 0.148 0.269 0.625
O 0.402 0.718 0.158
O 0.424 0.807 0.676
O 0.809 0.005 0.422
O 0.747 0.935 0.836
O 0.072 0.256 0.986
Na has 7 or 8 O at 2.28–2.75 Å (uncounted ones from 2.84); Hg has 2 to 6 O at 2.04–2.62 Å (uncounted ones from 2.64); H has 1 O at 0.97–1.00 Å; N has 3 O at 1.22–1.30 Å.
By those neighbours, the Na polyhedra share corners, edges and faces with one another and form sheets; the Hg polyhedra share corners with one another and form isolated groups; no two H share an anion; no two N share an anion. All the bonds between cations and anions together form a three-dimensional network.
Volume 12.26 Å³/atom. Energy +8.3 meV/atom above DFT's lowest, where the learned potential had +7.9 above its own lowest of these.
On the final k-mesh, 3×3×2, the largest force is 0.027 eV/Å.
The gap is 2.60 eV, and direct to within 0.005 eV.
The valence top lies at k = (0.333, 0.000, 0.500) in the calculated cell's axes, and is 99% O p. Its inverse masses along x, y and z are 0.01, 0.07 and 0.01 per electron mass.
The conduction bottom lies at k = (0.000, 0.000, 0.000) in the calculated cell's axes, and is 40% Hg s, 34% O p, 11% O s, 7% N p and 6% Hg d. Its inverse masses along x, y and z are 0.46, 0.34 and 0.46 per electron mass.
The relaxation and the bands in r²SCAN+rVV10 took 82.98 CPU core-hours.
In our DFT code, on that code's own k-mesh, r²SCAN without rVV10 gives a gap of 2.65 eV and the hybrid with 37.7% exact exchange 6.54 eV. That share is 1/ε∞, with ε∞ = 2.65 from r²SCAN's linear response for F1-1, since this one's own ε∞ wasn't calculated. Adding the shift gives 6.49 eV.

S88, an ordered state, has 62 atoms in the cell that was calculated.
Relaxed:
P1; a 8.092, b 8.165, c 11.831, α 93.9, β 92.7, γ 90.4
Na 0.815 0.134 0.006
Na 0.595 0.930 0.534
Na 0.923 0.443 0.554
Na 0.222 0.236 0.815
Na 0.842 0.445 0.245
Na 0.324 0.504 0.266
Hg 0.213 0.727 0.023
Hg 0.099 0.037 0.536
Hg 0.632 0.637 0.776
Hg 0.516 0.937 0.237
H 0.968 0.188 0.690
H 0.492 0.668 0.103
N 0.809 0.145 0.359
N 0.117 0.329 0.067
N 0.803 0.967 0.771
N 0.345 0.851 0.745
N 0.548 0.320 0.673
N 0.610 0.616 0.413
N 0.097 0.707 0.443
N 0.364 0.197 0.371
N 0.880 0.770 0.156
N 0.438 0.071 0.002
N 0.672 0.467 0.988
N 0.042 0.605 0.817
O 0.488 0.712 0.403
O 0.076 0.695 0.544
O 0.967 0.645 0.134
O 0.414 0.055 0.402
O 0.298 0.035 0.035
O 0.732 0.406 0.899
O 0.549 0.175 0.637
O 0.017 0.721 0.895
O 0.047 0.296 0.155
O 0.914 0.254 0.389
O 0.228 0.948 0.743
O 0.721 0.894 0.842
O 0.811 0.908 0.672
O 0.391 0.790 0.836
O 0.722 0.158 0.269
O 0.248 0.413 0.075
O 0.374 0.224 0.269
O 0.130 0.851 0.407
O 0.567 0.024 0.056
O 0.760 0.752 0.219
O 0.170 0.525 0.822
O 0.677 0.394 0.076
O 0.608 0.482 0.356
O 0.441 0.377 0.736
O 0.934 0.583 0.740
O 0.662 0.419 0.645
O 0.087 0.590 0.371
O 0.730 0.658 0.480
O 0.308 0.296 0.441
O 0.912 0.903 0.117
O 0.605 0.608 0.985
O 0.455 0.152 0.919
O 0.053 0.231 0.643
O 0.401 0.713 0.148
O 0.420 0.810 0.656
O 0.791 0.024 0.417
O 0.871 0.099 0.805
O 0.056 0.278 0.972
Na has 6 to 8 O at 2.31–2.78 Å (uncounted ones from 2.78); Hg has 2 to 8 O at 2.01–2.65 Å (uncounted ones from 2.55); H has 1 O at 0.98–0.99 Å; N has 3 O at 1.22–1.31 Å.
By those neighbours, the Na polyhedra share corners with one another and form sheets; the Hg polyhedra share corners with one another and form isolated groups; no two H share an anion; no two N share an anion. All the bonds between cations and anions together form a three-dimensional network.
Volume 12.56 Å³/atom. Energy +11.1 meV/atom above DFT's lowest, where the learned potential had +8.3 above its own lowest of these.
On the final k-mesh, 3×3×2, the largest force is 0.021 eV/Å.
The gap is 2.86 eV, and direct to within 0.005 eV.
The valence top lies at k = (0.000, 0.333, 0.500) in the calculated cell's axes, and is 98% O p. Its inverse masses along x, y and z are 0.02, 0.02 and 0.01 per electron mass.
The conduction bottom lies at k = (0.000, 0.000, 0.000) in the calculated cell's axes, and is 41% Hg s, 32% O p, 11% O s, 7% N p and 5% Hg d. Its inverse masses along x, y and z are 0.69, 0.36 and 0.34 per electron mass.
The relaxation and the bands in r²SCAN+rVV10 took 134.73 CPU core-hours.
In our DFT code, on that code's own k-mesh, r²SCAN without rVV10 gives a gap of 2.90 eV and the hybrid with 37.7% exact exchange 6.78 eV. That share is 1/ε∞, with ε∞ = 2.65 from r²SCAN's linear response for F1-1, since this one's own ε∞ wasn't calculated. Adding the shift gives 6.74 eV.
